# The electronic structure of Sn5PbCO4, state by state

The nominal charges in Sn5PbCO4 are Sn +2, Pb +2, C -4 and O -2. A search with a learned interatomic potential found its low states, of which a few were chosen to stand for the rest. The states were relaxed in DFT (VASP 6.6.1, r²SCAN+rVV10, PAW, a cutoff of 600 eV, no spin-orbit coupling and no U), keeping their symmetry. They were picked by the potential's energies, as the lowest states of the close polymorphs and of some unlike ones, with samples of the orderings, so some low states are left out. The relaxations used a coarser k-mesh than the final energies and bands. A structure is given by its space group, its conventional cell in Å and degrees, and one atom of each site, with its Wyckoff position and fractional coordinates. Wave vectors and meshes refer to the primitive cell that was calculated, which isn't always the one printed. An atom's neighbours are those within 1.2 times the distance of its nearest, with each distance scaled by the two atoms' covalent radii, and any within the sum of those radii.

F1-1, one ordering of polymorph F1, has 44 atoms in the cell that was calculated.
Its relaxation, from the learned potential's structure, with the volume in Å³/atom, the pressure in GPa, the largest force in eV/Å and the energy in meV/atom above the last step's:
20.939 +1.00 0.304 +4.66
21.360 +0.54 0.295 +4.87
20.960 +0.60 0.183 +2.34
21.017 -0.03 0.110 +0.85
21.161 -0.26 0.107 +0.55
21.129 -0.19 0.171 +0.31
21.050 +0.09 0.080 +0.21
21.053 +0.09 0.049 +0.04
21.053 +0.03 0.050 +0.04
20.635 +0.54 0.068 +0.88
21.081 -0.03 0.038 0.00
The relaxation didn't finish. Its last structure:
P1; a 7.478, b 8.844, c 14.624, α 99.1, β 103.6, γ 90.0
Sn 0.568 0.732 0.637
Sn 0.783 0.192 0.143
Sn 0.289 0.125 0.149
Sn 0.001 0.547 0.854
Sn 0.506 0.619 0.859
Sn 0.206 0.388 0.360
Sn 0.791 0.945 0.556
Sn 0.477 0.156 0.447
Sn 0.260 0.944 0.560
Sn 0.671 0.395 0.363
Sn 0.043 0.561 0.159
Sn 0.533 0.495 0.119
Sn 0.757 0.933 0.879
Sn 0.246 0.981 0.846
Sn 0.970 0.176 0.437
Sn 0.060 0.702 0.638
Sn 0.968 0.665 0.421
Sn 0.458 0.682 0.424
Sn 0.772 0.437 0.575
Sn 0.294 0.435 0.578
Pb 0.164 0.910 0.327
Pb 0.672 0.899 0.326
Pb 0.580 0.197 0.674
Pb 0.072 0.219 0.673
C 0.544 0.246 0.942
C 0.753 0.775 0.059
C 0.222 0.833 0.010
C 0.068 0.332 0.995
O 0.796 0.893 0.026
O 0.510 0.383 0.973
O 0.613 0.683 0.016
O 0.181 0.748 0.926
O 0.848 0.749 0.140
O 0.683 0.175 0.984
O 0.780 0.677 0.862
O 0.506 0.248 0.133
O 0.013 0.476 0.997
O 0.270 0.977 0.007
O 0.078 0.251 0.920
O 0.443 0.177 0.862
O 0.107 0.291 0.079
O 0.219 0.790 0.086
O 0.484 0.857 0.859
O 0.806 0.431 0.148
Sn has 0 or 3 O at 2.03–2.33 Å; Pb has 0 or 2 C/O at 3.18–4.08 Å (uncounted ones from 3.50); C–O contacts of 1.23–1.34 Å.
By those neighbours, the Sn polyhedra share corners and edges with one another and form isolated groups and chains; the Pb polyhedra share corners with one another and form isolated groups. All the bonds between cations and anions together form isolated groups and chains.

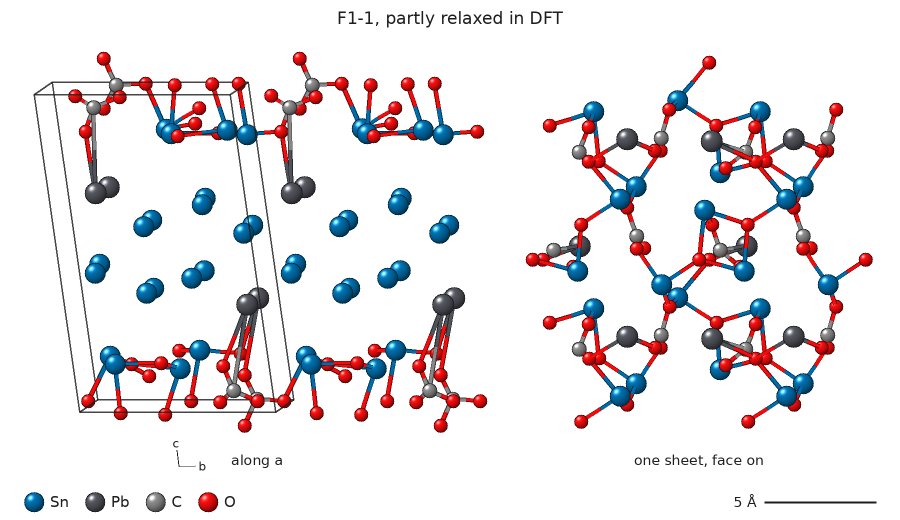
F1-1, partly relaxed in DFT, seen along a (left) and as one sheet, face on (right), with its conventional cell outlined.

Volume 21.08 Å³/atom. Energy +2.5 meV/atom above DFT's lowest, where the learned potential had 0.0 above its own lowest of these.
On the final k-mesh, 5×4×3, the largest force is 0.159 eV/Å.
It is a metal, with 0.165 states per eV and atom at the Fermi level, whose weight in the atoms' spheres is 59% Sn p, 15% Pb p, 12% Sn s and 7% Sn d.
The relaxation and the bands in r²SCAN+rVV10 took 22686 s on 16 CPU cores (Intel(R) Xeon(R) Processor), not counting earlier runs of it.
The density of states per eV and atom, smeared by 0.1 eV, against the energy in eV from the Fermi level. An orbital's share counts only what lies in the atoms' spheres. Energies with no states are left out. Columns: total, O p, Sn s, Sn p.
-8.0: 0.33 0.10 0.05 0.01
-7.8: 0.36 0.10 0.06 0.01
-7.6: 0.22 0.05 0.05 0.01
-7.4: 0.36 0.11 0.07 0.01
-7.2: 0.45 0.15 0.08 0.01
-7.0: 0.32 0.07 0.07 0.01
-6.8: 0.27 0.03 0.07 0.01
-6.6: 0.22 0.03 0.06 0.01
-6.4: 0.19 0.03 0.05 0.01
-6.2: 0.25 0.05 0.06 0.01
-6.0: 0.25 0.06 0.06 0.02
-5.8: 0.37 0.14 0.05 0.03
-5.6: 0.37 0.16 0.04 0.03
-5.4: 0.32 0.12 0.05 0.02
-5.2: 0.35 0.14 0.05 0.03
-5.0: 0.44 0.23 0.03 0.03
-4.8: 0.45 0.23 0.03 0.03
-4.6: 0.48 0.27 0.02 0.03
-4.4: 0.61 0.36 0.02 0.03
-4.2: 0.64 0.38 0.02 0.04
-4.0: 0.54 0.31 0.01 0.04
-3.8: 0.42 0.24 0.01 0.03
-3.6: 0.53 0.26 0.02 0.05
-3.4: 0.51 0.27 0.02 0.04
-3.2: 0.46 0.23 0.02 0.04
-3.0: 0.52 0.24 0.02 0.06
-2.8: 0.56 0.23 0.03 0.07
-2.6: 0.45 0.12 0.03 0.08
-2.4: 0.39 0.07 0.03 0.09
-2.2: 0.37 0.06 0.03 0.08
-2.0: 0.38 0.06 0.03 0.09
-1.8: 0.41 0.06 0.04 0.10
-1.6: 0.38 0.04 0.04 0.09
-1.4: 0.28 0.02 0.03 0.07
-1.2: 0.22 0.01 0.02 0.06
-1.0: 0.18 0.01 0.01 0.06
-0.8: 0.24 0.01 0.01 0.08
-0.6: 0.25 0.01 0.01 0.08
-0.4: 0.21 0.00 0.01 0.06
-0.2: 0.19 0.00 0.01 0.06
0.0: 0.16 0.00 0.01 0.05
0.2: 0.16 0.00 0.01 0.05
0.4: 0.14 0.00 0.01 0.04
0.6: 0.21 0.00 0.01 0.06
0.8: 0.18 0.00 0.01 0.05
1.0: 0.24 0.01 0.02 0.06
1.2: 0.26 0.01 0.02 0.06
1.4: 0.30 0.01 0.01 0.08
1.6: 0.30 0.01 0.01 0.08
1.8: 0.38 0.01 0.01 0.10
2.0: 0.38 0.01 0.01 0.10
2.2: 0.41 0.02 0.01 0.12
2.4: 0.43 0.02 0.01 0.13
2.6: 0.42 0.02 0.01 0.12
2.8: 0.41 0.02 0.01 0.12
3.0: 0.42 0.02 0.01 0.13
3.2: 0.48 0.03 0.01 0.15
3.4: 0.52 0.03 0.01 0.16
3.6: 0.51 0.04 0.01 0.15
3.8: 0.52 0.05 0.01 0.15
4.0: 0.50 0.05 0.01 0.14
4.2: 0.50 0.05 0.01 0.14
4.4: 0.47 0.05 0.01 0.13
4.6: 0.48 0.05 0.01 0.14
4.8: 0.47 0.04 0.01 0.15
5.0: 0.45 0.04 0.01 0.16
5.2: 0.45 0.03 0.01 0.16
5.4: 0.39 0.03 0.01 0.14

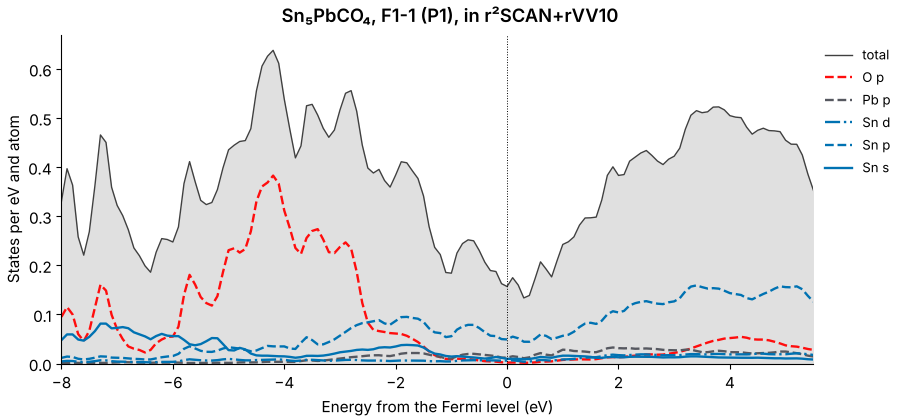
Density of states of F1-1, smeared by 0.1 eV. It is a metal. No bands along a path were calculated for this cell of 44 atoms.

F1-17, an ordering of polymorph F1, has 44 atoms in the cell that was calculated.
Its relaxation, from the learned potential's structure, with the volume in Å³/atom, the pressure in GPa, the largest force in eV/Å and the energy in meV/atom above the last step's:
21.039 +1.01 0.311 +4.85
21.446 +0.58 0.308 +4.60
21.289 +0.22 0.269 +2.53
21.074 +0.07 0.240 +1.32
21.153 -0.16 0.277 +0.90
21.201 -0.19 0.086 +0.40
21.206 +0.01 0.237 +0.27
21.235 +0.01 0.124 +0.17
21.255 -0.09 0.135 +0.16
21.236 -0.06 0.060 +0.09
21.251 -0.06 0.048 +0.06
21.236 -0.01 0.026 +0.03
21.236 -0.07 0.130 +4.43
20.814 +0.42 0.137 +5.00
21.236 -0.03 0.025 +0.02
20.814 +0.46 0.059 +0.70
21.229 +0.09 0.015 +0.02
21.294 -0.14 0.042 +0.06
21.288 -0.13 0.030 0.00
The relaxation didn't finish. Its last structure:
P1; a 7.488, b 8.846, c 14.804, α 99.4, β 104.3, γ 90.1
Sn 0.590 0.726 0.638
Sn 0.782 0.194 0.140
Sn 0.290 0.122 0.146
Sn 0.986 0.541 0.855
Sn 0.491 0.616 0.858
Sn 0.802 0.953 0.561
Sn 0.487 0.162 0.447
Sn 0.288 0.947 0.566
Sn 0.593 0.206 0.664
Sn 0.692 0.389 0.363
Sn 0.035 0.569 0.155
Sn 0.527 0.493 0.116
Sn 0.746 0.930 0.879
Sn 0.237 0.981 0.847
Sn 0.989 0.172 0.444
Sn 0.075 0.708 0.640
Sn 0.974 0.669 0.426
Sn 0.482 0.680 0.427
Sn 0.791 0.434 0.574
Sn 0.310 0.438 0.577
Pb 0.178 0.905 0.334
Pb 0.203 0.392 0.353
Pb 0.686 0.903 0.331
Pb 0.097 0.224 0.676
C 0.542 0.245 0.941
C 0.739 0.777 0.057
C 0.210 0.830 0.008
C 0.065 0.329 0.996
O 0.781 0.894 0.025
O 0.509 0.384 0.971
O 0.597 0.686 0.015
O 0.168 0.745 0.924
O 0.837 0.750 0.137
O 0.683 0.176 0.983
O 0.767 0.672 0.865
O 0.503 0.246 0.128
O 0.007 0.474 0.998
O 0.266 0.973 0.006
O 0.078 0.250 0.922
O 0.437 0.174 0.863
O 0.103 0.288 0.079
O 0.200 0.788 0.082
O 0.473 0.854 0.856
O 0.802 0.434 0.147
Sn has 0 or 3 O at 2.03–2.33 Å; Pb has 0 or 2 O at 3.36–3.65 Å (uncounted ones from 3.43); C–O contacts of 1.23–1.34 Å.
By those neighbours, the Sn polyhedra share corners and edges with one another and form isolated groups and chains; no two Pb share an anion. All the bonds between cations and anions together form isolated groups and chains.

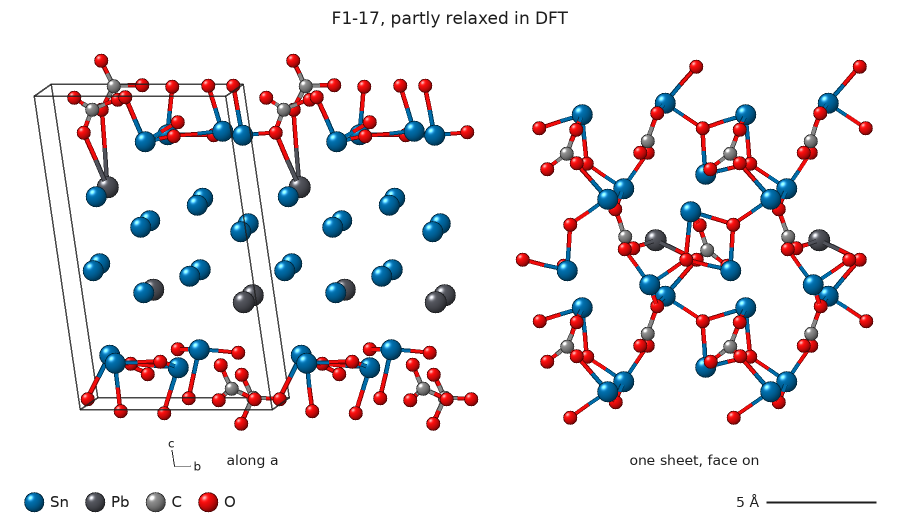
F1-17, partly relaxed in DFT, seen along a (left) and as one sheet, face on (right), with its conventional cell outlined.

Volume 21.29 Å³/atom. Energy +5.4 meV/atom above DFT's lowest, where the learned potential had +2.2 above its own lowest of these.
On the final k-mesh, 5×4×3, the largest force is 0.121 eV/Å.
It is a metal, with 0.174 states per eV and atom at the Fermi level, whose weight in the atoms' spheres is 58% Sn p, 16% Pb p, 12% Sn s and 7% Sn d.
The relaxation and the bands in r²SCAN+rVV10 took 12934 s on 16 CPU cores (AMD EPYC), not counting earlier runs of it.
The density of states per eV and atom, smeared by 0.1 eV, against the energy in eV from the Fermi level. An orbital's share counts only what lies in the atoms' spheres. Energies with no states are left out. Columns: total, O p, Sn s, Sn p.
-8.0: 0.27 0.08 0.04 0.01
-7.8: 0.38 0.11 0.06 0.01
-7.6: 0.21 0.05 0.04 0.01
-7.4: 0.31 0.10 0.06 0.01
-7.2: 0.45 0.16 0.08 0.01
-7.0: 0.33 0.08 0.08 0.01
-6.8: 0.26 0.04 0.07 0.01
-6.6: 0.22 0.03 0.06 0.01
-6.4: 0.23 0.03 0.06 0.01
-6.2: 0.27 0.05 0.07 0.01
-6.0: 0.25 0.05 0.06 0.01
-5.8: 0.34 0.12 0.05 0.03
-5.6: 0.43 0.17 0.05 0.03
-5.4: 0.30 0.12 0.04 0.02
-5.2: 0.34 0.14 0.04 0.03
-5.0: 0.43 0.23 0.03 0.03
-4.8: 0.45 0.23 0.03 0.03
-4.6: 0.46 0.26 0.02 0.03
-4.4: 0.61 0.37 0.02 0.03
-4.2: 0.63 0.38 0.02 0.03
-4.0: 0.55 0.32 0.02 0.04
-3.8: 0.43 0.25 0.01 0.03
-3.6: 0.52 0.25 0.01 0.05
-3.4: 0.49 0.27 0.01 0.04
-3.2: 0.45 0.22 0.02 0.04
-3.0: 0.51 0.23 0.02 0.06
-2.8: 0.55 0.23 0.02 0.07
-2.6: 0.50 0.15 0.03 0.09
-2.4: 0.40 0.08 0.03 0.09
-2.2: 0.37 0.06 0.03 0.08
-2.0: 0.40 0.06 0.04 0.09
-1.8: 0.41 0.06 0.04 0.10
-1.6: 0.39 0.05 0.04 0.09
-1.4: 0.28 0.02 0.02 0.07
-1.2: 0.22 0.01 0.02 0.06
-1.0: 0.19 0.01 0.02 0.06
-0.8: 0.24 0.01 0.01 0.08
-0.6: 0.25 0.01 0.01 0.08
-0.4: 0.19 0.00 0.01 0.06
-0.2: 0.18 0.00 0.01 0.05
0.0: 0.17 0.00 0.01 0.05
0.2: 0.16 0.00 0.01 0.05
0.4: 0.13 0.00 0.01 0.04
0.6: 0.21 0.00 0.01 0.06
0.8: 0.17 0.00 0.01 0.05
1.0: 0.24 0.01 0.02 0.06
1.2: 0.25 0.01 0.02 0.06
1.4: 0.28 0.01 0.01 0.08
1.6: 0.31 0.01 0.01 0.08
1.8: 0.37 0.01 0.01 0.10
2.0: 0.40 0.01 0.01 0.11
2.2: 0.43 0.02 0.01 0.13
2.4: 0.41 0.02 0.01 0.12
2.6: 0.43 0.02 0.01 0.13
2.8: 0.43 0.02 0.01 0.13
3.0: 0.44 0.02 0.01 0.14
3.2: 0.49 0.03 0.01 0.16
3.4: 0.50 0.03 0.01 0.16
3.6: 0.51 0.04 0.01 0.15
3.8: 0.52 0.05 0.01 0.15
4.0: 0.51 0.05 0.01 0.15
4.2: 0.49 0.05 0.01 0.14
4.4: 0.46 0.05 0.01 0.13
4.6: 0.48 0.05 0.01 0.14
4.8: 0.51 0.05 0.01 0.16
5.0: 0.47 0.04 0.01 0.16
5.2: 0.46 0.04 0.01 0.16
5.4: 0.41 0.03 0.01 0.14

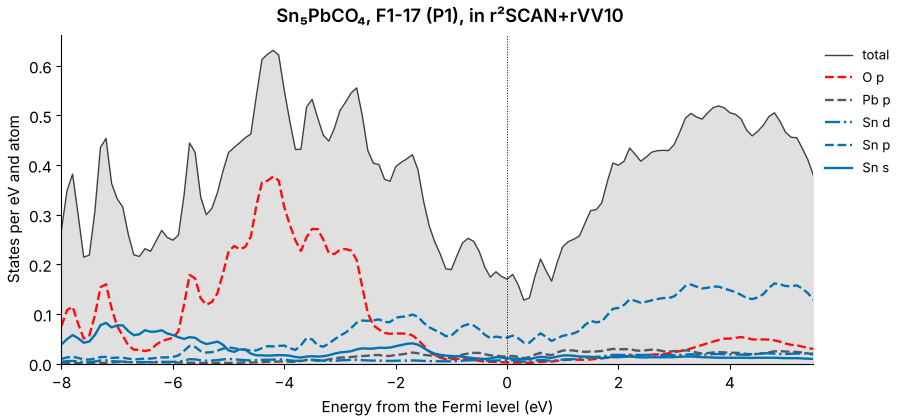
Density of states of F1-17, smeared by 0.1 eV. It is a metal. No bands along a path were calculated for this cell of 44 atoms.

F1-209, an ordering of polymorph F1, has 44 atoms in the cell that was calculated.
The relaxation didn't finish. Its last structure:
P1; a 7.479, b 8.836, c 14.787, α 98.4, β 104.4, γ 90.0
Sn 0.604 0.711 0.641
Sn 0.791 0.190 0.140
Sn 0.298 0.115 0.145
Sn 0.984 0.545 0.854
Sn 0.488 0.623 0.859
Sn 0.796 0.957 0.564
Sn 0.472 0.163 0.449
Sn 0.679 0.914 0.346
Sn 0.681 0.382 0.358
Sn 0.079 0.222 0.663
Sn 0.036 0.570 0.152
Sn 0.531 0.488 0.116
Sn 0.748 0.933 0.881
Sn 0.240 0.993 0.845
Sn 0.990 0.168 0.440
Sn 0.053 0.701 0.642
Sn 0.961 0.665 0.426
Sn 0.482 0.674 0.430
Sn 0.787 0.426 0.568
Sn 0.297 0.441 0.578
Pb 0.176 0.896 0.335
Pb 0.197 0.395 0.349
Pb 0.286 0.943 0.572
Pb 0.602 0.216 0.678
C 0.553 0.249 0.941
C 0.730 0.779 0.057
C 0.207 0.830 0.005
C 0.073 0.330 0.997
O 0.767 0.900 0.027
O 0.513 0.385 0.971
O 0.587 0.690 0.015
O 0.170 0.746 0.921
O 0.833 0.747 0.135
O 0.697 0.183 0.983
O 0.768 0.678 0.871
O 0.511 0.238 0.125
O 0.010 0.472 0.998
O 0.268 0.972 0.004
O 0.091 0.254 0.923
O 0.451 0.178 0.863
O 0.111 0.286 0.080
O 0.190 0.788 0.078
O 0.472 0.860 0.853
O 0.807 0.432 0.147
Sn has 0 or 3 O at 2.04–2.34 Å; Pb has 0 or 2 C/O at 3.26–3.96 Å (uncounted ones from 3.48); C–O contacts of 1.23–1.35 Å.
By those neighbours, the Sn polyhedra share corners and edges with one another and form isolated groups and chains; no two Pb share an anion. All the bonds between cations and anions together form isolated groups and chains.
Volume 21.27 Å³/atom. Energy +9.0 meV/atom above DFT's lowest, where the learned potential had +5.5 above its own lowest of these.
On the final k-mesh, 5×4×3, the largest force is 0.117 eV/Å.
It is a metal, with 0.170 states per eV and atom at the Fermi level, whose weight in the atoms' spheres is 57% Sn p, 17% Pb p, 12% Sn s and 7% Sn d.
The relaxation and the bands in r²SCAN+rVV10 took 11934 s on 16 CPU cores (AMD EPYC), not counting earlier runs of it.

F1-594, an ordering of polymorph F1, has 44 atoms in the cell that was calculated.
The relaxation didn't finish. Its last structure:
P1; a 7.476, b 8.842, c 14.844, α 99.2, β 104.1, γ 90.1
Sn 0.189 0.896 0.348
Sn 0.626 0.732 0.644
Sn 0.783 0.195 0.139
Sn 0.288 0.117 0.144
Sn 0.973 0.540 0.856
Sn 0.477 0.621 0.859
Sn 0.804 0.955 0.553
Sn 0.482 0.157 0.445
Sn 0.310 0.952 0.576
Sn 0.628 0.206 0.668
Sn 0.710 0.363 0.359
Sn 0.080 0.216 0.667
Sn 0.025 0.579 0.154
Sn 0.520 0.490 0.116
Sn 0.740 0.930 0.881
Sn 0.233 0.992 0.846
Sn 0.017 0.165 0.447
Sn 0.064 0.719 0.641
Sn 0.989 0.658 0.428
Sn 0.801 0.434 0.570
Pb 0.198 0.381 0.347
Pb 0.711 0.909 0.330
Pb 0.492 0.665 0.425
Pb 0.326 0.445 0.586
C 0.546 0.250 0.941
C 0.714 0.781 0.057
C 0.194 0.829 0.003
C 0.066 0.331 0.999
O 0.754 0.901 0.027
O 0.511 0.388 0.971
O 0.571 0.692 0.015
O 0.160 0.742 0.921
O 0.814 0.750 0.136
O 0.690 0.183 0.983
O 0.758 0.674 0.872
O 0.501 0.242 0.124
O 0.002 0.473 0.000
O 0.257 0.971 0.003
O 0.086 0.254 0.925
O 0.442 0.177 0.864
O 0.102 0.288 0.081
O 0.171 0.791 0.076
O 0.464 0.858 0.852
O 0.797 0.437 0.147
Sn has 0 or 3 O at 2.04–2.33 Å; Pb has 0 or 2 C/O at 3.28–4.04 Å (uncounted ones from 3.76); C–O contacts of 1.23–1.34 Å.
By those neighbours, the Sn polyhedra share corners and edges with one another and form isolated groups and chains; no two Pb share an anion. All the bonds between cations and anions together form isolated groups and chains.
Volume 21.34 Å³/atom. Energy +11.7 meV/atom above DFT's lowest, where the learned potential had +8.7 above its own lowest of these.
On the final k-mesh, 5×4×3, the largest force is 0.138 eV/Å.
It is a metal, with 0.161 states per eV and atom at the Fermi level, whose weight in the atoms' spheres is 56% Sn p, 19% Pb p, 11% Sn s, 7% Sn d and 3% Pb s.
The relaxation and the bands in r²SCAN+rVV10 took 19548 s on 16 CPU cores (AMD EPYC), not counting earlier runs of it.

F1-SQS, a special quasirandom structure of polymorph F1, has 44 atoms in the cell that was calculated.
The relaxation didn't finish. Its last structure:
P1; a 7.462, b 8.821, c 14.823, α 81.6, β 76.1, γ 90.0
Sn 0.351 0.189 0.853
Sn 0.848 0.116 0.852
Sn 0.856 0.542 0.145
Sn 0.352 0.617 0.139
Sn 0.166 0.391 0.641
Sn 0.762 0.955 0.443
Sn 0.970 0.156 0.559
Sn 0.655 0.917 0.664
Sn 0.290 0.954 0.442
Sn 0.075 0.202 0.339
Sn 0.693 0.398 0.638
Sn 0.578 0.221 0.340
Sn 0.102 0.558 0.843
Sn 0.580 0.493 0.879
Sn 0.607 0.978 0.155
Sn 0.469 0.181 0.563
Sn 0.565 0.707 0.366
Sn 0.460 0.672 0.579
Sn 0.796 0.436 0.427
Sn 0.273 0.437 0.426
Pb 0.186 0.917 0.679
Pb 0.066 0.738 0.350
Pb 0.123 0.956 0.121
Pb 0.967 0.696 0.575
C 0.407 0.243 0.052
C 0.301 0.772 0.941
C 0.787 0.833 0.990
C 0.937 0.327 0.004
O 0.236 0.892 0.971
O 0.494 0.372 0.022
O 0.393 0.674 0.985
O 0.754 0.752 0.074
O 0.282 0.744 0.860
O 0.298 0.185 0.008
O 0.079 0.672 0.145
O 0.619 0.244 0.861
O 0.986 0.474 0.002
O 0.729 0.976 0.992
O 0.875 0.243 0.079
O 0.418 0.167 0.132
O 0.964 0.288 0.920
O 0.861 0.788 0.916
O 0.382 0.849 0.149
O 0.333 0.428 0.851
Sn has 0 or 3 O at 2.03–2.36 Å; Pb has 0 to 4 O at 2.25–3.35 Å (uncounted ones from 2.93, among them C); C–O contacts of 1.23–1.34 Å.
By those neighbours, the Sn polyhedra share corners and edges with one another and form isolated groups and chains; the Pb polyhedra share edges with one another and form isolated groups. All the bonds between cations and anions together form isolated groups and chains.
Volume 21.28 Å³/atom. Energy +12.4 meV/atom above DFT's lowest, where the learned potential had +16.1 above its own lowest of these.
On the final k-mesh, 5×4×3, the largest force is 0.147 eV/Å.
It is a metal, with 0.170 states per eV and atom at the Fermi level, whose weight in the atoms' spheres is 61% Sn p, 14% Pb p, 11% Sn s, 7% Sn d and 3% O p.
The relaxation and the bands in r²SCAN+rVV10 took 27362 s on 16 CPU cores (AMD EPYC), not counting earlier runs of it.

F2-1, one ordering of polymorph F2, has 44 atoms in the cell that was calculated.
Its relaxation, from the learned potential's structure, with the volume in Å³/atom, the pressure in GPa, the largest force in eV/Å and the energy in meV/atom above the last step's:
20.979 +1.00 0.343 +4.83
21.401 +0.52 0.334 +4.67
21.379 -0.23 0.131 +1.86
21.401 -0.38 0.120 +1.23
21.121 -0.15 0.103 +0.58
21.020 +0.02 0.258 +0.69
21.039 +0.18 0.116 +0.14
21.138 +0.01 0.088 +0.09
21.138 -0.01 0.089 +0.09
20.717 +0.49 0.084 +0.81
21.136 -0.08 0.274 +0.17
21.140 -0.03 0.073 +0.01
21.137 +0.02 0.045 +0.01
21.173 -0.06 0.037 0.00
Relaxed:
P1; a 7.720, b 8.566, c 14.467, α 81.6, β 80.0, γ 89.9
Sn 0.503 0.292 0.637
Sn 0.193 0.827 0.141
Sn 0.679 0.874 0.156
Sn 0.048 0.489 0.852
Sn 0.519 0.396 0.872
Sn 0.833 0.606 0.366
Sn 0.277 0.070 0.558
Sn 0.563 0.833 0.453
Sn 0.782 0.068 0.557
Sn 0.345 0.600 0.370
Sn 0.974 0.420 0.162
Sn 0.443 0.518 0.127
Sn 0.260 0.090 0.871
Sn 0.766 0.029 0.854
Sn 0.066 0.823 0.449
Sn 0.997 0.298 0.644
Sn 0.067 0.325 0.429
Sn 0.576 0.318 0.424
Sn 0.273 0.575 0.583
Sn 0.771 0.576 0.581
Pb 0.858 0.079 0.331
Pb 0.350 0.088 0.333
Pb 0.491 0.810 0.678
Pb 0.992 0.811 0.674
C 0.285 0.689 0.945
C 0.303 0.221 0.055
C 0.819 0.156 0.012
C 0.871 0.648 0.012
O 0.239 0.105 0.023
O 0.386 0.584 0.979
O 0.459 0.280 0.020
O 0.862 0.230 0.925
O 0.216 0.277 0.126
O 0.226 0.804 0.988
O 0.255 0.341 0.869
O 0.463 0.777 0.122
O 0.972 0.522 0.007
O 0.745 0.014 0.013
O 0.813 0.712 0.942
O 0.244 0.679 0.864
O 0.843 0.690 0.096
O 0.842 0.202 0.085
O 0.530 0.138 0.857
O 0.180 0.578 0.162
Sn has 0 to 4 O at 2.04–2.51 Å (uncounted ones from 2.60); Pb has 0 or 1 O at 3.08 Å; C–O contacts of 1.23–1.34 Å.
By those neighbours, the Sn polyhedra share corners and edges with one another and form isolated groups and chains; no two Pb share an anion. All the bonds between cations and anions together form isolated groups and chains.

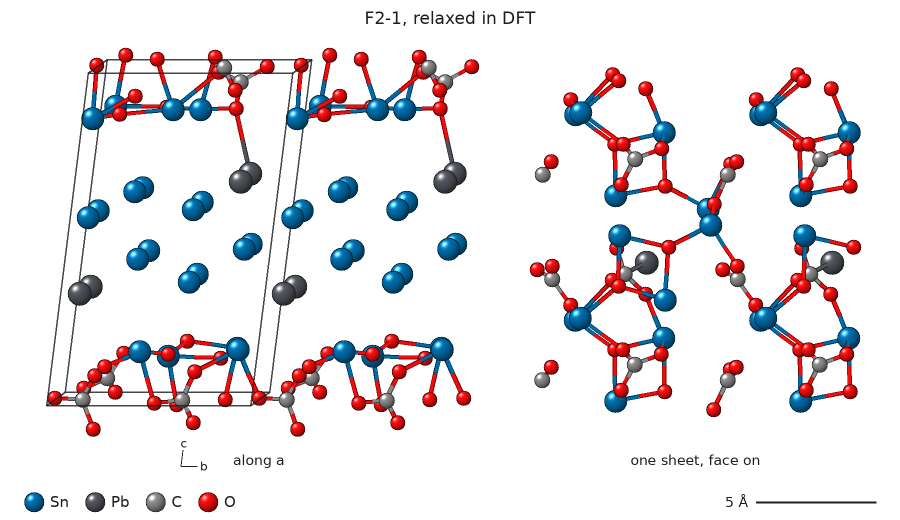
F2-1, relaxed in DFT, seen along a (left) and as one sheet, face on (right), with its conventional cell outlined.

Volume 21.17 Å³/atom. Energy +3.3 meV/atom above DFT's lowest, where the learned potential had +2.8 above its own lowest of these.
On the final k-mesh, 5×4×3, the largest force is 0.057 eV/Å.
It is a metal, with 0.177 states per eV and atom at the Fermi level, whose weight in the atoms' spheres is 60% Sn p, 16% Pb p, 11% Sn s and 7% Sn d.
The relaxation and the bands in r²SCAN+rVV10 took 15237 s on 16 CPU cores (AMD EPYC), not counting earlier runs of it.
The density of states per eV and atom, smeared by 0.1 eV, against the energy in eV from the Fermi level. An orbital's share counts only what lies in the atoms' spheres. Energies with no states are left out. Columns: total, O p, Sn s, Sn p.
-8.0: 0.44 0.15 0.06 0.01
-7.8: 0.37 0.11 0.05 0.01
-7.6: 0.20 0.04 0.04 0.01
-7.4: 0.36 0.11 0.07 0.01
-7.2: 0.40 0.13 0.08 0.01
-7.0: 0.36 0.09 0.08 0.01
-6.8: 0.31 0.05 0.08 0.01
-6.6: 0.19 0.04 0.05 0.01
-6.4: 0.21 0.03 0.06 0.01
-6.2: 0.20 0.03 0.06 0.01
-6.0: 0.29 0.05 0.08 0.02
-5.8: 0.22 0.06 0.04 0.02
-5.6: 0.39 0.17 0.04 0.03
-5.4: 0.38 0.15 0.05 0.03
-5.2: 0.42 0.20 0.04 0.03
-5.0: 0.45 0.23 0.04 0.03
-4.8: 0.39 0.19 0.04 0.03
-4.6: 0.39 0.20 0.02 0.03
-4.4: 0.54 0.30 0.02 0.03
-4.2: 0.71 0.43 0.02 0.04
-4.0: 0.72 0.44 0.02 0.04
-3.8: 0.42 0.24 0.01 0.03
-3.6: 0.46 0.22 0.01 0.05
-3.4: 0.41 0.21 0.01 0.04
-3.2: 0.42 0.20 0.02 0.04
-3.0: 0.62 0.30 0.02 0.06
-2.8: 0.53 0.23 0.02 0.07
-2.6: 0.44 0.12 0.03 0.08
-2.4: 0.37 0.08 0.03 0.07
-2.2: 0.36 0.07 0.03 0.08
-2.0: 0.36 0.06 0.03 0.08
-1.8: 0.46 0.07 0.04 0.11
-1.6: 0.44 0.05 0.04 0.11
-1.4: 0.32 0.03 0.03 0.08
-1.2: 0.22 0.01 0.02 0.06
-1.0: 0.20 0.01 0.01 0.06
-0.8: 0.25 0.01 0.01 0.08
-0.6: 0.23 0.01 0.01 0.07
-0.4: 0.19 0.00 0.01 0.06
-0.2: 0.18 0.00 0.01 0.06
0.0: 0.17 0.00 0.01 0.05
0.2: 0.16 0.00 0.01 0.05
0.4: 0.13 0.00 0.01 0.04
0.6: 0.15 0.00 0.01 0.04
0.8: 0.18 0.00 0.01 0.05
1.0: 0.24 0.01 0.02 0.06
1.2: 0.26 0.01 0.02 0.06
1.4: 0.30 0.01 0.02 0.08
1.6: 0.37 0.01 0.01 0.10
1.8: 0.35 0.01 0.01 0.09
2.0: 0.33 0.01 0.01 0.09
2.2: 0.37 0.01 0.01 0.10
2.4: 0.46 0.02 0.02 0.13
2.6: 0.41 0.02 0.01 0.12
2.8: 0.40 0.02 0.01 0.12
3.0: 0.37 0.02 0.01 0.11
3.2: 0.43 0.02 0.01 0.13
3.4: 0.54 0.03 0.02 0.17
3.6: 0.51 0.04 0.01 0.15
3.8: 0.48 0.04 0.01 0.14
4.0: 0.51 0.05 0.01 0.14
4.2: 0.54 0.06 0.01 0.15
4.4: 0.52 0.05 0.01 0.14
4.6: 0.44 0.04 0.01 0.13
4.8: 0.48 0.04 0.01 0.15
5.0: 0.50 0.04 0.01 0.17
5.2: 0.45 0.04 0.01 0.15
5.4: 0.40 0.03 0.01 0.14
5.6: 0.36 0.03 0.01 0.13

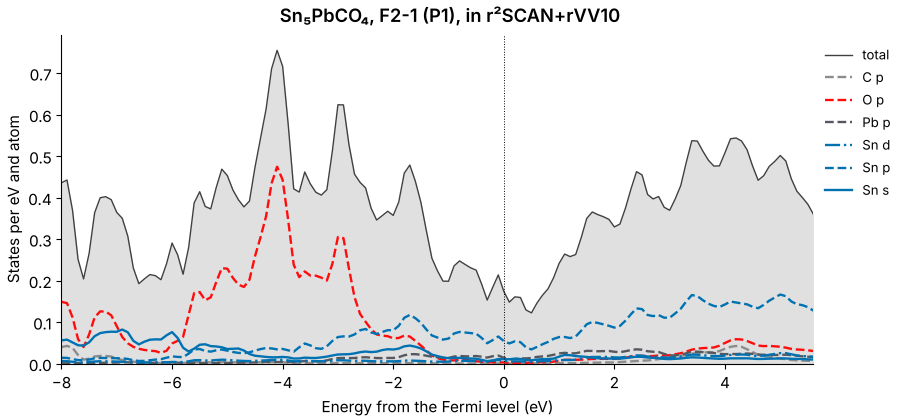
Density of states of F2-1, smeared by 0.1 eV. It is a metal. No bands along a path were calculated for this cell of 44 atoms.

F2-15, an ordering of polymorph F2, has 44 atoms in the cell that was calculated.
Its relaxation, from the learned potential's structure, with the volume in Å³/atom, the pressure in GPa, the largest force in eV/Å and the energy in meV/atom above the last step's:
21.069 +0.98 0.338 +5.51
21.454 +0.59 0.351 +5.03
21.626 +0.12 0.214 +2.63
21.405 -0.04 0.095 +1.49
21.264 -0.21 0.172 +0.97
21.096 +0.02 0.093 +0.63
21.176 +0.15 0.110 +0.40
21.198 +0.05 0.130 +0.23
21.221 +0.02 0.102 +0.19
21.232 -0.03 0.059 +0.06
21.225 +0.03 0.044 +0.04
21.233 -0.01 0.031 -0.01
21.233 -0.03 0.088 +4.10
21.233 -0.03 0.031 -0.01
20.827 +0.42 0.052 +0.63
21.230 -0.03 0.011 0.00
Relaxed:
P1; a 7.723, b 8.540, c 14.485, α 82.0, β 81.0, γ 89.9
Sn 0.532 0.306 0.638
Sn 0.185 0.827 0.139
Sn 0.671 0.875 0.154
Sn 0.037 0.485 0.852
Sn 0.508 0.391 0.873
Sn 0.299 0.077 0.564
Sn 0.575 0.838 0.453
Sn 0.798 0.069 0.560
Sn 0.520 0.818 0.666
Sn 0.355 0.603 0.371
Sn 0.969 0.414 0.158
Sn 0.433 0.516 0.129
Sn 0.248 0.084 0.870
Sn 0.750 0.018 0.855
Sn 0.085 0.833 0.454
Sn 0.014 0.303 0.644
Sn 0.084 0.328 0.432
Sn 0.589 0.321 0.427
Sn 0.293 0.582 0.585
Sn 0.793 0.588 0.578
Pb 0.870 0.081 0.335
Pb 0.855 0.616 0.355
Pb 0.359 0.093 0.335
Pb 0.016 0.819 0.677
C 0.272 0.684 0.946
C 0.298 0.218 0.054
C 0.813 0.151 0.010
C 0.860 0.646 0.011
O 0.231 0.102 0.023
O 0.374 0.579 0.981
O 0.453 0.274 0.021
O 0.854 0.224 0.924
O 0.212 0.278 0.124
O 0.214 0.801 0.989
O 0.244 0.336 0.869
O 0.454 0.777 0.121
O 0.961 0.519 0.007
O 0.736 0.010 0.013
O 0.802 0.710 0.941
O 0.230 0.673 0.865
O 0.831 0.688 0.095
O 0.840 0.197 0.083
O 0.517 0.131 0.859
O 0.171 0.577 0.163
Sn has 0 to 4 O at 2.03–2.51 Å (uncounted ones from 2.55); C–O contacts of 1.23–1.34 Å.
By those neighbours, the Sn polyhedra share corners and edges with one another and form isolated groups and chains; no two Pb share an anion. All the bonds between cations and anions together form isolated groups and chains.

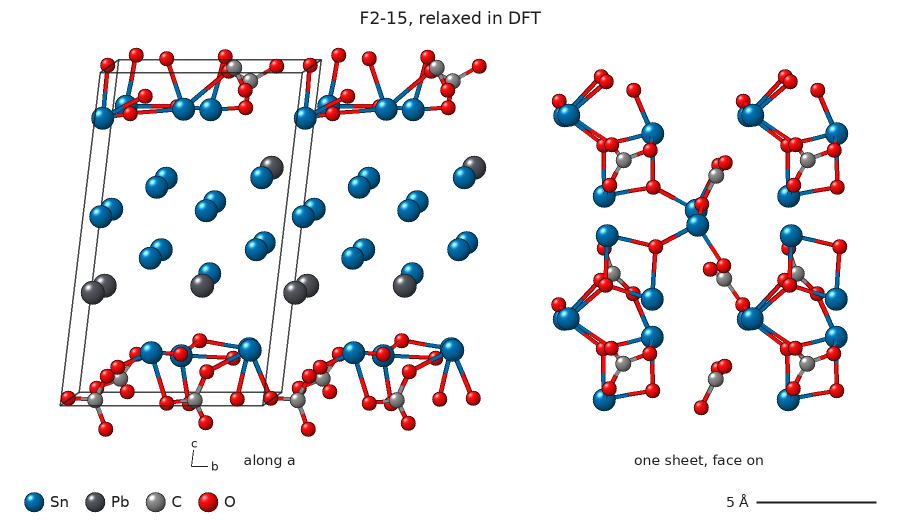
F2-15, relaxed in DFT, seen along a (left) and as one sheet, face on (right), with its conventional cell outlined.

Volume 21.23 Å³/atom. Energy +5.5 meV/atom above DFT's lowest, where the learned potential had +4.7 above its own lowest of these.
On the final k-mesh, 5×4×3, the largest force is 0.080 eV/Å.
It is a metal, with 0.180 states per eV and atom at the Fermi level, whose weight in the atoms' spheres is 59% Sn p, 16% Pb p, 11% Sn s and 7% Sn d.
The relaxation and the bands in r²SCAN+rVV10 took 12638 s on 16 CPU cores (AMD EPYC), not counting earlier runs of it.
The density of states per eV and atom, smeared by 0.1 eV, against the energy in eV from the Fermi level. An orbital's share counts only what lies in the atoms' spheres. Energies with no states are left out. Columns: total, O p, Sn s, Sn p.
-8.0: 0.39 0.14 0.05 0.01
-7.8: 0.36 0.11 0.05 0.01
-7.6: 0.19 0.04 0.04 0.01
-7.4: 0.35 0.12 0.06 0.01
-7.2: 0.39 0.12 0.08 0.01
-7.0: 0.36 0.09 0.08 0.01
-6.8: 0.26 0.05 0.06 0.01
-6.6: 0.20 0.03 0.05 0.01
-6.4: 0.27 0.03 0.08 0.01
-6.2: 0.25 0.03 0.07 0.01
-6.0: 0.24 0.04 0.06 0.01
-5.8: 0.26 0.07 0.05 0.02
-5.6: 0.42 0.17 0.05 0.03
-5.4: 0.35 0.16 0.04 0.03
-5.2: 0.43 0.22 0.03 0.03
-5.0: 0.42 0.22 0.03 0.03
-4.8: 0.38 0.19 0.03 0.02
-4.6: 0.41 0.21 0.03 0.03
-4.4: 0.55 0.31 0.02 0.03
-4.2: 0.73 0.45 0.02 0.04
-4.0: 0.71 0.44 0.02 0.04
-3.8: 0.40 0.23 0.01 0.03
-3.6: 0.46 0.23 0.01 0.05
-3.4: 0.42 0.21 0.01 0.04
-3.2: 0.42 0.20 0.02 0.04
-3.0: 0.63 0.31 0.02 0.06
-2.8: 0.52 0.22 0.02 0.07
-2.6: 0.42 0.11 0.03 0.08
-2.4: 0.38 0.08 0.03 0.08
-2.2: 0.36 0.07 0.03 0.08
-2.0: 0.36 0.06 0.03 0.08
-1.8: 0.48 0.07 0.04 0.12
-1.6: 0.43 0.05 0.04 0.11
-1.4: 0.30 0.03 0.03 0.08
-1.2: 0.23 0.01 0.02 0.06
-1.0: 0.20 0.01 0.01 0.06
-0.8: 0.25 0.01 0.01 0.08
-0.6: 0.22 0.01 0.01 0.07
-0.4: 0.18 0.00 0.01 0.06
-0.2: 0.17 0.00 0.01 0.05
0.0: 0.19 0.00 0.01 0.06
0.2: 0.15 0.00 0.01 0.05
0.4: 0.13 0.00 0.01 0.04
0.6: 0.15 0.00 0.01 0.04
0.8: 0.17 0.00 0.01 0.05
1.0: 0.26 0.01 0.02 0.07
1.2: 0.26 0.01 0.02 0.06
1.4: 0.31 0.01 0.02 0.08
1.6: 0.36 0.01 0.01 0.10
1.8: 0.35 0.01 0.01 0.09
2.0: 0.34 0.01 0.01 0.09
2.2: 0.37 0.01 0.01 0.11
2.4: 0.46 0.02 0.02 0.14
2.6: 0.42 0.02 0.01 0.12
2.8: 0.39 0.02 0.01 0.12
3.0: 0.39 0.02 0.01 0.12
3.2: 0.43 0.03 0.01 0.13
3.4: 0.52 0.03 0.01 0.16
3.6: 0.51 0.04 0.01 0.15
3.8: 0.50 0.04 0.01 0.15
4.0: 0.52 0.05 0.01 0.14
4.2: 0.54 0.06 0.01 0.15
4.4: 0.51 0.05 0.01 0.15
4.6: 0.47 0.04 0.01 0.14
4.8: 0.46 0.04 0.01 0.15
5.0: 0.49 0.04 0.01 0.16
5.2: 0.45 0.03 0.01 0.15
5.4: 0.39 0.03 0.01 0.13

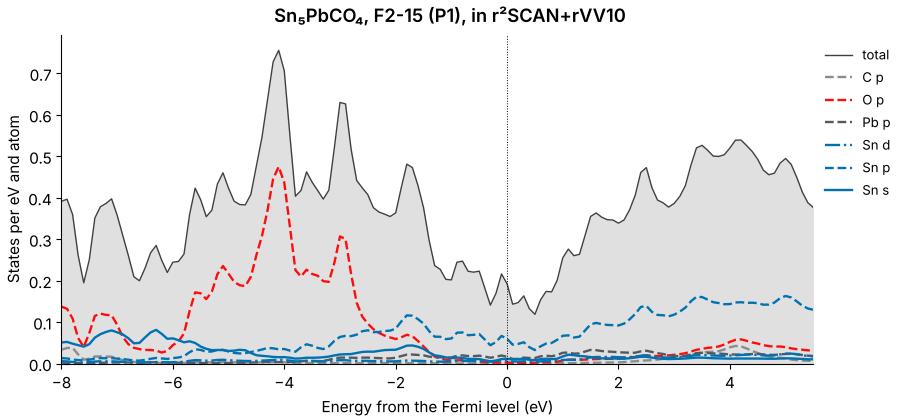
Density of states of F2-15, smeared by 0.1 eV. It is a metal. No bands along a path were calculated for this cell of 44 atoms.

F2-173, an ordering of polymorph F2, has 44 atoms in the cell that was calculated.
Relaxed:
P1; a 7.724, b 8.551, c 14.645, α 82.0, β 79.3, γ 89.9
Sn 0.188 0.833 0.141
Sn 0.675 0.881 0.154
Sn 0.052 0.494 0.854
Sn 0.522 0.399 0.876
Sn 0.834 0.603 0.362
Sn 0.272 0.062 0.561
Sn 0.565 0.828 0.450
Sn 0.357 0.081 0.347
Sn 0.354 0.593 0.364
Sn 0.000 0.798 0.660
Sn 0.969 0.423 0.160
Sn 0.435 0.520 0.130
Sn 0.261 0.091 0.875
Sn 0.768 0.028 0.854
Sn 0.070 0.819 0.440
Sn 0.002 0.303 0.643
Sn 0.070 0.321 0.429
Sn 0.574 0.318 0.432
Sn 0.269 0.577 0.574
Sn 0.776 0.574 0.574
Pb 0.856 0.082 0.331
Pb 0.489 0.296 0.651
Pb 0.781 0.057 0.559
Pb 0.479 0.792 0.675
C 0.286 0.691 0.948
C 0.307 0.225 0.055
C 0.819 0.156 0.010
C 0.869 0.650 0.012
O 0.243 0.107 0.025
O 0.385 0.584 0.983
O 0.465 0.279 0.021
O 0.863 0.230 0.924
O 0.218 0.288 0.122
O 0.227 0.806 0.991
O 0.258 0.343 0.872
O 0.457 0.781 0.124
O 0.972 0.524 0.008
O 0.742 0.015 0.012
O 0.814 0.713 0.942
O 0.249 0.680 0.867
O 0.836 0.691 0.096
O 0.845 0.202 0.082
O 0.533 0.141 0.855
O 0.172 0.583 0.163
Sn has 0 to 4 O at 2.04–2.48 Å; Pb has 0 to 2 O at 3.06–3.48 Å; C–O contacts of 1.23–1.34 Å.
By those neighbours, the Sn polyhedra share corners and edges with one another and form isolated groups and chains; no two Pb share an anion. All the bonds between cations and anions together form isolated groups and chains.
Volume 21.39 Å³/atom. Energy +10.3 meV/atom above DFT's lowest, where the learned potential had +8.0 above its own lowest of these.
On the final k-mesh, 5×4×3, the largest force is 0.078 eV/Å.
It is a metal, with 0.186 states per eV and atom at the Fermi level, whose weight in the atoms' spheres is 57% Sn p, 18% Pb p, 10% Sn s and 7% Sn d.
The relaxation and the bands in r²SCAN+rVV10 took 31879 s on 16 CPU cores (Intel(R) Xeon(R) Processor @ 2.80GHz), not counting earlier runs of it.

F2-451, an ordering of polymorph F2, has 44 atoms in the cell that was calculated.
The relaxation didn't finish. Its last structure:
P1; a 7.759, b 8.504, c 14.685, α 82.7, β 80.5, γ 89.9
Sn 0.867 0.061 0.350
Sn 0.535 0.299 0.639
Sn 0.184 0.832 0.137
Sn 0.671 0.883 0.150
Sn 0.038 0.485 0.854
Sn 0.510 0.390 0.870
Sn 0.287 0.065 0.574
Sn 0.567 0.850 0.460
Sn 0.355 0.080 0.352
Sn 0.793 0.047 0.569
Sn 0.502 0.797 0.671
Sn 0.018 0.797 0.671
Sn 0.971 0.413 0.158
Sn 0.431 0.517 0.124
Sn 0.250 0.083 0.871
Sn 0.751 0.015 0.854
Sn 0.085 0.840 0.460
Sn 0.995 0.299 0.648
Sn 0.290 0.569 0.578
Sn 0.789 0.587 0.573
Pb 0.855 0.658 0.350
Pb 0.361 0.636 0.356
Pb 0.069 0.336 0.433
Pb 0.603 0.334 0.426
C 0.273 0.684 0.947
C 0.303 0.221 0.050
C 0.813 0.151 0.007
C 0.861 0.644 0.014
O 0.236 0.104 0.021
O 0.375 0.580 0.981
O 0.458 0.275 0.016
O 0.854 0.222 0.922
O 0.218 0.287 0.118
O 0.215 0.801 0.990
O 0.246 0.335 0.869
O 0.452 0.781 0.121
O 0.965 0.518 0.010
O 0.732 0.011 0.010
O 0.803 0.704 0.945
O 0.233 0.672 0.867
O 0.831 0.690 0.097
O 0.844 0.198 0.079
O 0.519 0.129 0.856
O 0.171 0.580 0.164
Sn has 0 or 3 O at 2.04–2.34 Å; C–O contacts of 1.23–1.34 Å.
By those neighbours, the Sn polyhedra share corners and edges with one another and form isolated groups and chains; no two Pb share an anion. All the bonds between cations and anions together form isolated groups and chains.
Volume 21.54 Å³/atom. Energy +14.4 meV/atom above DFT's lowest, where the learned potential had +11.7 above its own lowest of these.
On the final k-mesh, 5×4×3, the largest force is 0.199 eV/Å.
It is a metal, with 0.152 states per eV and atom at the Fermi level, whose weight in the atoms' spheres is 54% Sn p, 22% Pb p, 10% Sn s and 7% Sn d.
The relaxation and the bands in r²SCAN+rVV10 took 19348 s on 16 CPU cores (AMD EPYC), not counting earlier runs of it.

F3-1, one ordering of polymorph F3, has 44 atoms in the cell that was calculated.
Its relaxation, from the learned potential's structure, with the volume in Å³/atom, the pressure in GPa, the largest force in eV/Å and the energy in meV/atom above the last step's:
20.839 +0.93 0.313 +5.27
21.258 +0.53 0.377 +4.97
21.184 +0.21 0.206 +2.25
21.023 +0.03 0.117 +1.27
20.916 -0.10 0.263 +1.00
21.037 -0.07 0.154 +0.32
21.126 -0.03 0.118 +0.26
21.070 +0.05 0.043 +0.06
21.098 -0.07 0.068 +0.05
21.076 +0.01 0.035 +0.01
21.076 +0.09 0.134 +3.75
20.657 +0.54 0.173 +4.44
21.076 -0.02 0.036 +0.01
21.500 -0.39 0.063 +0.59
21.097 -0.03 0.011 0.00
The relaxation didn't finish. Its last structure:
P1; a 7.948, b 8.239, c 14.442, α 97.1, β 98.3, γ 90.2
Sn 0.427 0.718 0.649
Sn 0.788 0.167 0.147
Sn 0.322 0.124 0.167
Sn 0.031 0.544 0.857
Sn 0.566 0.573 0.864
Sn 0.124 0.376 0.365
Sn 0.673 0.930 0.568
Sn 0.396 0.159 0.456
Sn 0.160 0.949 0.567
Sn 0.609 0.399 0.371
Sn 0.017 0.580 0.166
Sn 0.563 0.498 0.135
Sn 0.768 0.941 0.868
Sn 0.249 0.031 0.878
Sn 0.880 0.172 0.454
Sn 0.952 0.703 0.646
Sn 0.895 0.655 0.433
Sn 0.371 0.667 0.436
Sn 0.670 0.439 0.585
Sn 0.175 0.423 0.581
Pb 0.102 0.913 0.343
Pb 0.618 0.894 0.345
Pb 0.453 0.195 0.679
Pb 0.940 0.185 0.689
C 0.714 0.315 0.949
C 0.742 0.789 0.039
C 0.221 0.826 0.020
C 0.135 0.352 0.019
O 0.997 0.017 0.841
O 0.625 0.431 0.989
O 0.591 0.767 0.993
O 0.190 0.757 0.933
O 0.784 0.712 0.112
O 0.775 0.197 0.992
O 0.807 0.667 0.860
O 0.529 0.229 0.125
O 0.031 0.474 0.008
O 0.255 0.987 0.026
O 0.213 0.293 0.954
O 0.734 0.327 0.864
O 0.152 0.306 0.103
O 0.225 0.761 0.093
O 0.850 0.886 0.016
O 0.813 0.421 0.170
Sn has 0 to 4 O at 2.00–2.44 Å; Pb has 0 or 1 O at 2.73–3.29 Å (uncounted ones from 3.31); C–O contacts of 1.23–1.34 Å.
By those neighbours, the Sn polyhedra share corners and edges with one another and form isolated groups and chains; no two Pb share an anion. All the bonds between cations and anions together form isolated groups and chains.

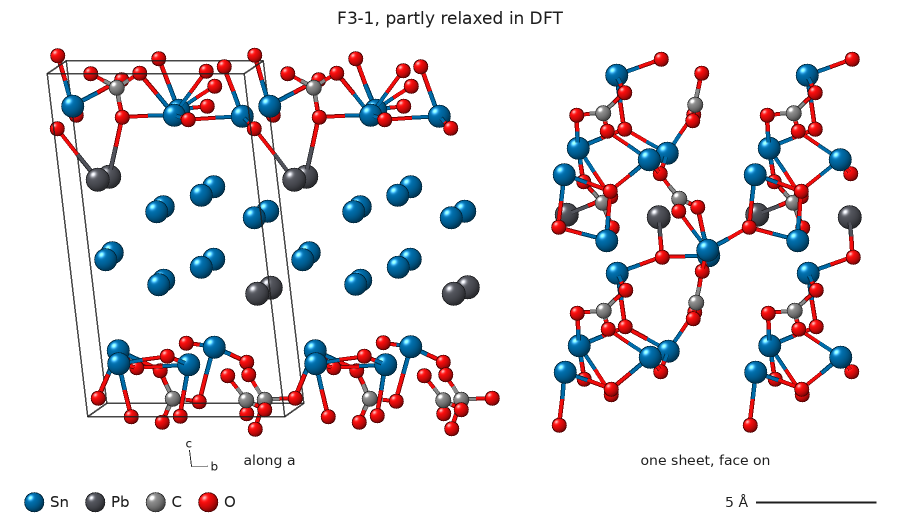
F3-1, partly relaxed in DFT, seen along a (left) and as one sheet, face on (right), with its conventional cell outlined.

Volume 21.10 Å³/atom. Energy +4.4 meV/atom above DFT's lowest, where the learned potential had +4.4 above its own lowest of these.
On the final k-mesh, 4×4×3, the largest force is 0.136 eV/Å.
It is a metal, with 0.180 states per eV and atom at the Fermi level, whose weight in the atoms' spheres is 57% Sn p, 20% Pb p, 8% Sn s, 8% Sn d and 3% O p.
The relaxation and the bands in r²SCAN+rVV10 took 19167 s on 16 CPU cores (Intel(R) Xeon(R) Processor @ 2.80GHz), not counting earlier runs of it.
The density of states per eV and atom, smeared by 0.1 eV, against the energy in eV from the Fermi level. An orbital's share counts only what lies in the atoms' spheres. Energies with no states are left out. Columns: total, O p, Sn s, Sn p.
-8.0: 0.29 0.09 0.05 0.01
-7.8: 0.24 0.07 0.04 0.01
-7.6: 0.31 0.09 0.06 0.01
-7.4: 0.38 0.11 0.07 0.01
-7.2: 0.36 0.09 0.08 0.01
-7.0: 0.32 0.05 0.08 0.01
-6.8: 0.26 0.04 0.06 0.01
-6.6: 0.20 0.03 0.05 0.01
-6.4: 0.17 0.03 0.04 0.01
-6.2: 0.25 0.05 0.06 0.02
-6.0: 0.29 0.08 0.06 0.02
-5.8: 0.38 0.13 0.06 0.03
-5.6: 0.38 0.17 0.04 0.03
-5.4: 0.45 0.22 0.04 0.03
-5.2: 0.33 0.17 0.02 0.02
-5.0: 0.37 0.19 0.03 0.02
-4.8: 0.48 0.26 0.03 0.03
-4.6: 0.61 0.36 0.02 0.03
-4.4: 0.73 0.43 0.02 0.04
-4.2: 0.53 0.31 0.02 0.03
-4.0: 0.42 0.21 0.01 0.04
-3.8: 0.47 0.26 0.02 0.04
-3.6: 0.51 0.27 0.02 0.04
-3.4: 0.53 0.24 0.02 0.06
-3.2: 0.53 0.25 0.03 0.05
-3.0: 0.52 0.23 0.03 0.05
-2.8: 0.44 0.15 0.03 0.06
-2.6: 0.33 0.07 0.03 0.07
-2.4: 0.32 0.04 0.02 0.08
-2.2: 0.42 0.06 0.03 0.11
-2.0: 0.37 0.05 0.03 0.09
-1.8: 0.33 0.04 0.03 0.08
-1.6: 0.27 0.03 0.02 0.07
-1.4: 0.31 0.02 0.02 0.09
-1.2: 0.25 0.01 0.02 0.07
-1.0: 0.30 0.01 0.02 0.10
-0.8: 0.24 0.01 0.01 0.08
-0.6: 0.18 0.01 0.01 0.06
-0.4: 0.12 0.00 0.01 0.04
-0.2: 0.16 0.00 0.01 0.05
0.0: 0.20 0.00 0.01 0.06
0.2: 0.12 0.00 0.01 0.04
0.4: 0.16 0.00 0.01 0.05
0.6: 0.17 0.00 0.01 0.05
0.8: 0.26 0.01 0.02 0.07
1.0: 0.30 0.01 0.02 0.07
1.2: 0.24 0.01 0.02 0.06
1.4: 0.30 0.01 0.01 0.08
1.6: 0.40 0.01 0.01 0.11
1.8: 0.32 0.01 0.01 0.09
2.0: 0.32 0.01 0.01 0.09
2.2: 0.37 0.02 0.01 0.10
2.4: 0.43 0.02 0.01 0.13
2.6: 0.39 0.02 0.01 0.12
2.8: 0.49 0.02 0.02 0.15
3.0: 0.47 0.03 0.01 0.15
3.2: 0.50 0.04 0.01 0.15
3.4: 0.49 0.05 0.01 0.13
3.6: 0.47 0.05 0.01 0.12
3.8: 0.50 0.05 0.01 0.14
4.0: 0.51 0.05 0.01 0.15
4.2: 0.54 0.05 0.01 0.16
4.4: 0.55 0.05 0.01 0.17
4.6: 0.56 0.05 0.01 0.18
4.8: 0.50 0.04 0.01 0.17
5.0: 0.48 0.04 0.01 0.16
5.2: 0.45 0.03 0.01 0.15
5.4: 0.41 0.03 0.01 0.14
5.6: 0.36 0.03 0.01 0.12

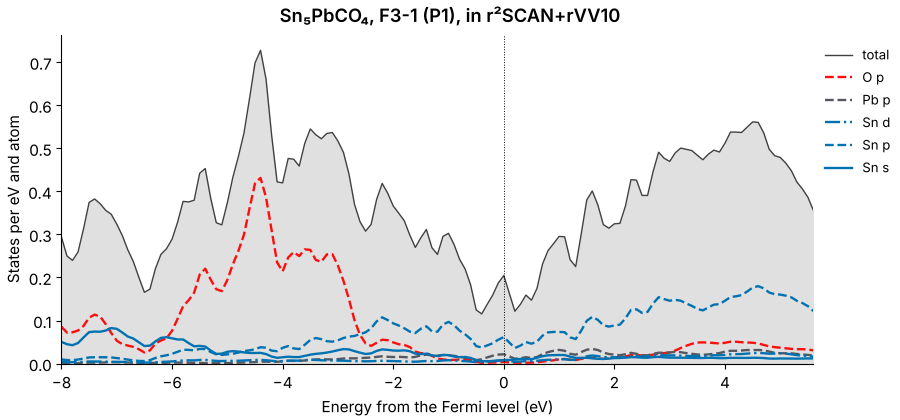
Density of states of F3-1, smeared by 0.1 eV. It is a metal. No bands along a path were calculated for this cell of 44 atoms.

F3-199, an ordering of polymorph F3, has 44 atoms in the cell that was calculated.
The relaxation didn't finish. Its last structure:
P1; a 7.944, b 8.274, c 14.566, α 97.3, β 99.1, γ 90.4
Sn 0.079 0.901 0.355
Sn 0.423 0.715 0.650
Sn 0.794 0.172 0.145
Sn 0.330 0.121 0.166
Sn 0.029 0.543 0.859
Sn 0.565 0.574 0.863
Sn 0.674 0.924 0.573
Sn 0.629 0.881 0.355
Sn 0.156 0.946 0.571
Sn 0.606 0.406 0.372
Sn 0.022 0.591 0.163
Sn 0.567 0.499 0.133
Sn 0.770 0.942 0.867
Sn 0.251 0.035 0.878
Sn 0.870 0.167 0.455
Sn 0.955 0.695 0.652
Sn 0.891 0.654 0.440
Sn 0.367 0.674 0.436
Sn 0.664 0.439 0.585
Sn 0.175 0.420 0.578
Pb 0.106 0.377 0.356
Pb 0.392 0.146 0.449
Pb 0.452 0.195 0.678
Pb 0.941 0.187 0.690
C 0.716 0.317 0.949
C 0.745 0.792 0.036
C 0.221 0.828 0.019
C 0.138 0.350 0.020
O 0.998 0.019 0.840
O 0.625 0.431 0.987
O 0.593 0.770 0.991
O 0.187 0.758 0.933
O 0.789 0.712 0.107
O 0.777 0.200 0.991
O 0.807 0.668 0.860
O 0.534 0.230 0.125
O 0.036 0.473 0.009
O 0.260 0.986 0.024
O 0.214 0.292 0.954
O 0.735 0.330 0.865
O 0.157 0.302 0.102
O 0.222 0.765 0.091
O 0.853 0.890 0.014
O 0.818 0.426 0.169
Sn has 0 to 4 O at 2.00–2.44 Å; Pb has 0 to 2 C/O at 2.71–4.16 Å (uncounted ones from 3.33); C–O contacts of 1.23–1.34 Å.
By those neighbours, the Sn polyhedra share corners and edges with one another and form isolated groups and chains; no two Pb share an anion. All the bonds between cations and anions together form isolated groups and sheets.
Volume 21.30 Å³/atom. Energy +10.6 meV/atom above DFT's lowest, where the learned potential had +9.4 above its own lowest of these.
On the final k-mesh, 4×4×3, the largest force is 0.157 eV/Å.
It is a metal, with 0.181 states per eV and atom at the Fermi level, whose weight in the atoms' spheres is 59% Sn p, 18% Pb p, 8% Sn s, 7% Sn d and 3% O p.
The relaxation and the bands in r²SCAN+rVV10 took 10910 s on 16 CPU cores (AMD EPYC), not counting earlier runs of it.

F3-22, an ordering of polymorph F3, has 44 atoms in the cell that was calculated.
The relaxation didn't finish. Its last structure:
P1; a 7.941, b 8.247, c 14.523, α 97.5, β 96.7, γ 90.3
Sn 0.790 0.164 0.148
Sn 0.323 0.116 0.166
Sn 0.054 0.535 0.862
Sn 0.588 0.562 0.864
Sn 0.110 0.390 0.364
Sn 0.649 0.949 0.569
Sn 0.380 0.168 0.448
Sn 0.610 0.901 0.356
Sn 0.147 0.959 0.562
Sn 0.420 0.212 0.663
Sn 0.603 0.410 0.371
Sn 0.016 0.579 0.166
Sn 0.563 0.494 0.134
Sn 0.784 0.936 0.871
Sn 0.262 0.027 0.877
Sn 0.867 0.175 0.448
Sn 0.880 0.669 0.436
Sn 0.363 0.676 0.439
Sn 0.653 0.444 0.582
Sn 0.152 0.433 0.576
Pb 0.096 0.913 0.341
Pb 0.407 0.729 0.661
Pb 0.923 0.199 0.681
Pb 0.931 0.724 0.657
C 0.724 0.307 0.950
C 0.749 0.782 0.039
C 0.232 0.821 0.021
C 0.143 0.346 0.021
O 0.013 0.007 0.842
O 0.631 0.423 0.988
O 0.601 0.758 0.992
O 0.205 0.749 0.935
O 0.785 0.707 0.111
O 0.783 0.191 0.993
O 0.829 0.658 0.861
O 0.532 0.224 0.127
O 0.040 0.468 0.009
O 0.265 0.981 0.025
O 0.224 0.287 0.955
O 0.750 0.319 0.866
O 0.156 0.301 0.103
O 0.232 0.758 0.093
O 0.858 0.880 0.016
O 0.812 0.418 0.168
Sn has 0 to 4 O at 1.99–2.39 Å; Pb has 0 or 2 O at 3.02–3.32 Å; C–O contacts of 1.23–1.34 Å.
By those neighbours, the Sn polyhedra share corners and edges with one another and form isolated groups and chains; the Pb polyhedra share corners with one another and form isolated groups. All the bonds between cations and anions together form isolated groups and sheets.
Volume 21.28 Å³/atom. Energy +6.9 meV/atom above DFT's lowest, where the learned potential had +6.7 above its own lowest of these.
On the final k-mesh, 4×4×3, the largest force is 0.154 eV/Å.
It is a metal, with 0.180 states per eV and atom at the Fermi level, whose weight in the atoms' spheres is 56% Sn p, 21% Pb p, 8% Sn s, 8% Sn d and 3% O p.
The relaxation and the bands in r²SCAN+rVV10 took 4794 s on 16 CPU cores (AMD EPYC), not counting earlier runs of it.

F3-398, an ordering of polymorph F3, has 44 atoms in the cell that was calculated.
The relaxation didn't finish. Its last structure:
P1; a 7.914, b 8.324, c 14.566, α 97.3, β 100.2, γ 90.7
Sn 0.075 0.906 0.358
Sn 0.438 0.729 0.650
Sn 0.797 0.175 0.146
Sn 0.330 0.125 0.167
Sn 0.019 0.544 0.856
Sn 0.556 0.567 0.861
Sn 0.685 0.912 0.564
Sn 0.164 0.966 0.580
Sn 0.495 0.179 0.669
Sn 0.601 0.420 0.370
Sn 0.930 0.156 0.703
Sn 0.025 0.594 0.165
Sn 0.566 0.498 0.134
Sn 0.756 0.938 0.867
Sn 0.245 0.039 0.879
Sn 0.869 0.170 0.460
Sn 0.962 0.702 0.653
Sn 0.910 0.646 0.443
Sn 0.354 0.671 0.440
Sn 0.672 0.439 0.584
Pb 0.108 0.362 0.355
Pb 0.404 0.142 0.448
Pb 0.628 0.862 0.341
Pb 0.187 0.408 0.587
C 0.716 0.320 0.950
C 0.743 0.791 0.035
C 0.214 0.833 0.018
C 0.135 0.354 0.021
O 0.984 0.025 0.834
O 0.621 0.429 0.987
O 0.589 0.769 0.988
O 0.174 0.767 0.931
O 0.788 0.713 0.107
O 0.778 0.204 0.992
O 0.797 0.670 0.857
O 0.534 0.231 0.124
O 0.036 0.477 0.010
O 0.249 0.992 0.024
O 0.205 0.293 0.954
O 0.739 0.337 0.867
O 0.159 0.307 0.103
O 0.226 0.767 0.089
O 0.850 0.891 0.014
O 0.821 0.428 0.169
Sn has 0 to 4 O at 2.05–2.41 Å; Pb has 0 or 2 O at 3.33–3.72 Å; C–O contacts of 1.23–1.34 Å.
By those neighbours, the Sn polyhedra share corners and edges with one another and form isolated groups and chains; no two Pb share an anion. All the bonds between cations and anions together form isolated groups and sheets.
Volume 21.28 Å³/atom. Energy +15.4 meV/atom above DFT's lowest, where the learned potential had +11.8 above its own lowest of these.
On the final k-mesh, 5×4×3, the largest force is 0.175 eV/Å.
It is a metal, with 0.175 states per eV and atom at the Fermi level, whose weight in the atoms' spheres is 56% Sn p, 18% Pb p, 10% Sn s, 7% Sn d and 3% O p.
The relaxation and the bands in r²SCAN+rVV10 took 8055 s on 16 CPU cores (AMD EPYC), not counting earlier runs of it.

S105, an ordered state, has 44 atoms in the cell that was calculated.
Its relaxation, from the learned potential's structure, with the volume in Å³/atom, the pressure in GPa, the largest force in eV/Å and the energy in meV/atom above the last step's:
21.237 +0.83 0.330 +4.44
21.651 +0.46 0.325 +4.51
21.293 +0.34 0.137 +1.25
21.387 -0.11 0.129 +0.43
21.430 -0.20 0.195 +0.75
21.402 -0.06 0.084 +0.22
21.374 +0.03 0.043 +0.16
21.386 0.00 0.067 +0.06
21.426 -0.01 0.043 +0.05
21.457 -0.08 0.023 +0.02
21.457 +0.06 0.105 +5.23
21.072 +0.40 0.128 +5.51
21.457 -0.10 0.022 +0.02
21.064 +0.26 0.035 +0.47
21.412 +0.01 0.048 +0.01
21.439 -0.03 0.013 0.00
The relaxation didn't finish. Its last structure:
P1; a 7.988, b 8.148, c 14.904, α 81.8, β 79.4, γ 89.7
Sn 0.171 0.908 0.654
Sn 0.372 0.155 0.862
Sn 0.855 0.123 0.834
Sn 0.914 0.595 0.140
Sn 0.410 0.542 0.148
Sn 0.171 0.397 0.641
Sn 0.738 0.953 0.449
Sn 0.949 0.169 0.560
Sn 0.247 0.962 0.442
Sn 0.677 0.405 0.640
Sn 0.534 0.218 0.349
Sn 0.143 0.566 0.857
Sn 0.588 0.491 0.871
Sn 0.187 0.907 0.137
Sn 0.737 0.021 0.113
Sn 0.454 0.171 0.564
Sn 0.444 0.673 0.567
Sn 0.952 0.679 0.573
Sn 0.745 0.450 0.432
Sn 0.248 0.444 0.431
Pb 0.022 0.733 0.356
Pb 0.661 0.892 0.668
Pb 0.025 0.219 0.337
Pb 0.526 0.733 0.348
C 0.348 0.291 0.057
C 0.333 0.772 0.975
C 0.805 0.826 0.948
C 0.984 0.326 0.004
O 0.197 0.855 0.994
O 0.460 0.411 0.019
O 0.446 0.764 0.027
O 0.810 0.693 0.001
O 0.356 0.696 0.904
O 0.307 0.179 0.013
O 0.921 0.861 0.148
O 0.618 0.216 0.877
O 0.063 0.462 0.011
O 0.830 0.973 0.974
O 0.915 0.232 0.078
O 0.284 0.296 0.141
O 0.982 0.298 0.922
O 0.781 0.839 0.865
O 0.167 0.636 0.157
O 0.352 0.412 0.843
Sn has 0 to 4 O at 2.05–2.51 Å (uncounted ones from 2.52); Pb has 0 to 2 O at 3.20–3.37 Å; C–O contacts of 1.25–1.35 Å.
By those neighbours, the Sn polyhedra share corners and edges with one another and form isolated groups and chains; no two Pb share an anion. All the bonds between cations and anions together form isolated groups and chains.

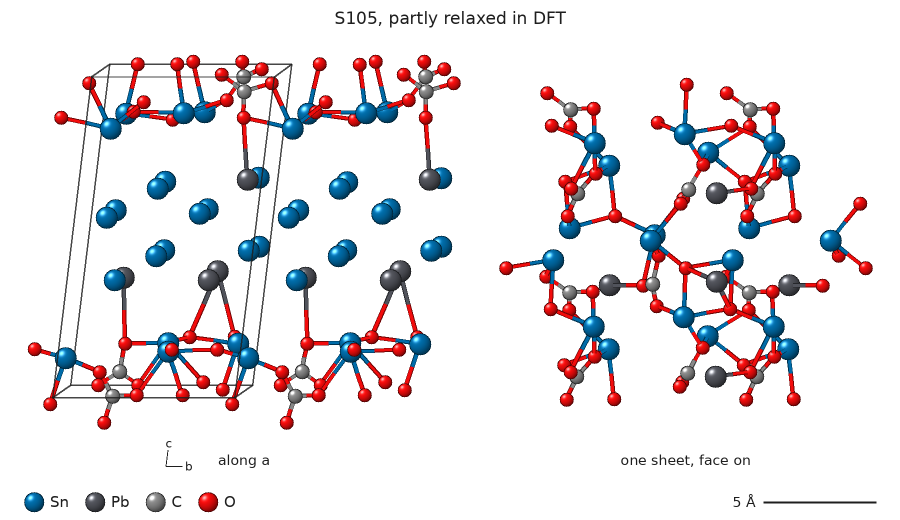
S105, partly relaxed in DFT, seen along a (left) and as one sheet, face on (right), with its conventional cell outlined.

Volume 21.44 Å³/atom. Energy +5.0 meV/atom above DFT's lowest, where the learned potential had +5.7 above its own lowest of these.
On the final k-mesh, 4×4×3, the largest force is 0.107 eV/Å.
It is a metal, with 0.183 states per eV and atom at the Fermi level, whose weight in the atoms' spheres is 56% Sn p, 23% Pb p, 8% Sn d and 7% Sn s.
The relaxation and the bands in r²SCAN+rVV10 took 13927 s on 16 CPU cores (AMD EPYC), not counting earlier runs of it.
The density of states per eV and atom, smeared by 0.1 eV, against the energy in eV from the Fermi level. An orbital's share counts only what lies in the atoms' spheres. Energies with no states are left out. Columns: total, O p, Sn s, Sn p.
-8.0: 0.43 0.15 0.05 0.01
-7.8: 0.30 0.09 0.05 0.01
-7.6: 0.28 0.09 0.05 0.01
-7.4: 0.26 0.06 0.06 0.01
-7.2: 0.34 0.09 0.07 0.01
-7.0: 0.36 0.09 0.08 0.01
-6.8: 0.20 0.04 0.05 0.01
-6.6: 0.24 0.04 0.06 0.01
-6.4: 0.25 0.04 0.06 0.01
-6.2: 0.24 0.04 0.06 0.01
-6.0: 0.28 0.04 0.07 0.02
-5.8: 0.30 0.06 0.07 0.02
-5.6: 0.39 0.16 0.05 0.03
-5.4: 0.50 0.24 0.04 0.04
-5.2: 0.36 0.20 0.02 0.03
-5.0: 0.25 0.14 0.02 0.02
-4.8: 0.42 0.23 0.02 0.03
-4.6: 0.49 0.27 0.02 0.03
-4.4: 0.73 0.42 0.03 0.04
-4.2: 0.65 0.39 0.02 0.03
-4.0: 0.46 0.24 0.01 0.04
-3.8: 0.50 0.29 0.01 0.03
-3.6: 0.63 0.39 0.01 0.04
-3.4: 0.44 0.21 0.02 0.05
-3.2: 0.51 0.23 0.02 0.06
-3.0: 0.48 0.22 0.02 0.05
-2.8: 0.43 0.14 0.03 0.07
-2.6: 0.39 0.09 0.03 0.07
-2.4: 0.46 0.07 0.04 0.11
-2.2: 0.45 0.06 0.04 0.11
-2.0: 0.35 0.06 0.03 0.08
-1.8: 0.34 0.06 0.03 0.08
-1.6: 0.33 0.04 0.03 0.08
-1.4: 0.30 0.02 0.02 0.08
-1.2: 0.29 0.01 0.02 0.08
-1.0: 0.27 0.01 0.02 0.08
-0.8: 0.28 0.01 0.02 0.09
-0.6: 0.16 0.01 0.01 0.05
-0.4: 0.09 0.00 0.01 0.03
-0.2: 0.16 0.00 0.00 0.05
0.0: 0.21 0.00 0.01 0.06
0.2: 0.09 0.00 0.01 0.03
0.4: 0.15 0.00 0.01 0.05
0.6: 0.16 0.00 0.01 0.05
0.8: 0.26 0.00 0.02 0.07
1.0: 0.30 0.01 0.02 0.08
1.2: 0.27 0.01 0.02 0.07
1.4: 0.20 0.01 0.01 0.05
1.6: 0.31 0.01 0.01 0.09
1.8: 0.41 0.01 0.01 0.12
2.0: 0.38 0.01 0.01 0.11
2.2: 0.35 0.02 0.01 0.10
2.4: 0.38 0.02 0.01 0.11
2.6: 0.44 0.02 0.01 0.13
2.8: 0.49 0.02 0.01 0.15
3.0: 0.49 0.02 0.01 0.16
3.2: 0.46 0.03 0.01 0.14
3.4: 0.49 0.04 0.01 0.15
3.6: 0.45 0.04 0.01 0.12
3.8: 0.50 0.05 0.01 0.13
4.0: 0.52 0.05 0.01 0.14
4.2: 0.57 0.06 0.01 0.16
4.4: 0.57 0.06 0.01 0.16
4.6: 0.60 0.05 0.01 0.18
4.8: 0.54 0.05 0.01 0.18
5.0: 0.48 0.04 0.01 0.16
5.2: 0.48 0.04 0.01 0.16
5.4: 0.38 0.03 0.01 0.13

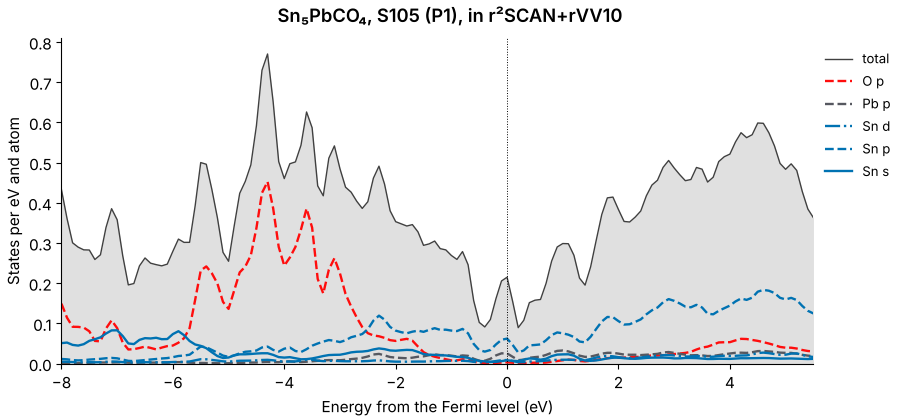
Density of states of S105, smeared by 0.1 eV. It is a metal. No bands along a path were calculated for this cell of 44 atoms.

S133, an ordered state of polymorph S140, has 22 atoms in the cell that was calculated.
Relaxed:
Cc; a 32.524, b 5.628, c 5.666, α 90.0, β 97.4, γ 90.0
Sn 4a 0.788 0.784 0.865
Sn 4a 0.527 0.244 0.299
Sn 4a 0.581 0.743 0.338
Sn 4a 0.621 0.242 0.369
Sn 4a 0.708 0.285 0.941
Pb 4a 0.983 0.757 0.767
C 4a 0.886 0.744 0.288
O 4a 0.870 0.839 0.435
O 4a 0.902 0.650 0.142
O 4a 0.733 0.422 0.278
O 4a 0.763 0.921 0.527
Sn has 0 or 3 O at 2.10–2.14 Å; C–O contacts of 1.16 Å.
By those neighbours, the Sn polyhedra share corners and edges with one another and form isolated groups and sheets; no two Pb share an anion. All the bonds between cations and anions together form isolated groups and sheets.
Volume 23.37 Å³/atom. Energy +19.0 meV/atom above DFT's lowest, where the learned potential had +6.3 above its own lowest of these.
On the final k-mesh, 6×6×2, the largest force is 0.009 eV/Å.
It is a metal, with 0.086 states per eV and atom at the Fermi level, whose weight in the atoms' spheres is 55% Sn p, 20% Pb p, 14% Sn s and 7% Sn d.
The relaxation and the bands in r²SCAN+rVV10 took 10610 s on 16 CPU cores (AMD EPYC), not counting earlier runs of it.

S140, an ordered state, has 44 atoms in the cell that was calculated.
The relaxation didn't finish. Its last structure:
P1; a 5.635, b 11.175, c 16.502, α 80.3, β 82.6, γ 89.9
Sn 0.865 0.957 0.084
Sn 0.364 0.678 0.081
Sn 0.282 0.559 0.604
Sn 0.782 0.808 0.605
Sn 0.327 0.828 0.490
Sn 0.356 0.599 0.411
Sn 0.940 0.667 0.241
Sn 0.439 0.883 0.243
Sn 0.827 0.591 0.488
Sn 0.857 0.865 0.413
Sn 0.251 0.790 0.682
Sn 0.866 0.459 0.080
Sn 0.366 0.174 0.083
Sn 0.303 0.053 0.599
Sn 0.800 0.315 0.601
Sn 0.338 0.335 0.494
Sn 0.939 0.171 0.241
Sn 0.443 0.388 0.239
Sn 0.841 0.086 0.496
Sn 0.871 0.352 0.411
Pb 0.748 0.539 0.690
Pb 0.771 0.045 0.692
Pb 0.379 0.106 0.401
Pb 0.266 0.276 0.691
C 0.290 0.988 0.887
C 0.795 0.745 0.884
C 0.288 0.491 0.883
C 0.790 0.244 0.888
O 0.435 0.531 0.915
O 0.141 0.952 0.854
O 0.651 0.801 0.851
O 0.940 0.689 0.918
O 0.278 0.749 0.192
O 0.526 0.516 0.128
O 0.026 0.595 0.129
O 0.778 0.827 0.193
O 0.439 0.025 0.919
O 0.143 0.452 0.851
O 0.642 0.297 0.855
O 0.939 0.191 0.920
O 0.281 0.249 0.193
O 0.526 0.014 0.132
O 0.026 0.094 0.132
O 0.781 0.331 0.189
Sn has 0 or 3 O at 2.09–2.14 Å; C–O contacts of 1.16 Å.
By those neighbours, the Sn polyhedra share corners and edges with one another and form isolated groups and sheets; no two Pb share an anion. All the bonds between cations and anions together form isolated groups and sheets.
Volume 23.08 Å³/atom. Energy +20.2 meV/atom above DFT's lowest, where the learned potential had +6.4 above its own lowest of these.
On the final k-mesh, 6×3×2, the largest force is 0.204 eV/Å.
It is a metal, with 0.146 states per eV and atom at the Fermi level, whose weight in the atoms' spheres is 51% Sn p, 22% Pb p, 13% Sn s and 7% Sn d.
The relaxation and the bands in r²SCAN+rVV10 took 20180 s on 16 CPU cores (Intel(R) Xeon(R) Processor), not counting earlier runs of it.

S252, an ordered state, has 22 atoms in the cell that was calculated.
Relaxed:
Pc; a 16.343, b 5.627, c 5.673, α 90.0, β 96.7, γ 90.0
Sn 2a 0.084 0.785 0.096
Sn 2a 0.602 0.256 0.648
Sn 2a 0.495 0.753 0.608
Sn 2a 0.416 0.252 0.580
Sn 2a 0.241 0.286 0.012
Pb 2a 0.689 0.244 0.179
C 2a 0.883 0.255 0.846
O 2a 0.851 0.346 0.676
O 2a 0.915 0.163 0.016
O 2a 0.191 0.423 0.677
O 2a 0.133 0.924 0.430
Sn has 0 or 3 O at 2.09–2.14 Å; C–O contacts of 1.16 Å.
By those neighbours, the Sn polyhedra share corners and edges with one another and form isolated groups and sheets; no two Pb share an anion. All the bonds between cations and anions together form isolated groups and sheets.
Volume 23.55 Å³/atom. Energy +20.6 meV/atom above DFT's lowest, where the learned potential had +7.8 above its own lowest of these.
On the final k-mesh, 6×6×2, the largest force is 0.014 eV/Å.
It is a metal, with 0.085 states per eV and atom at the Fermi level, whose weight in the atoms' spheres is 55% Sn p, 20% Pb p, 14% Sn s and 7% Sn d.
The relaxation and the bands in r²SCAN+rVV10 took 11923 s on 16 CPU cores (AMD EPYC).

S258, an ordered state, has 44 atoms in the cell that was calculated.
The relaxation didn't finish. Its last structure:
P1; a 5.657, b 11.162, c 16.310, α 86.0, β 88.0, γ 89.9
Sn 0.186 0.619 0.084
Sn 0.675 0.335 0.082
Sn 0.253 0.546 0.602
Sn 0.743 0.795 0.599
Sn 0.765 0.553 0.492
Sn 0.772 0.314 0.410
Sn 0.306 0.354 0.243
Sn 0.803 0.569 0.240
Sn 0.261 0.307 0.491
Sn 0.273 0.567 0.413
Sn 0.232 0.787 0.680
Sn 0.184 0.121 0.081
Sn 0.679 0.835 0.083
Sn 0.264 0.044 0.601
Sn 0.748 0.294 0.600
Sn 0.776 0.057 0.491
Sn 0.302 0.856 0.241
Sn 0.804 0.071 0.239
Sn 0.258 0.808 0.492
Sn 0.286 0.065 0.412
Pb 0.744 0.536 0.689
Pb 0.757 0.033 0.688
Pb 0.769 0.812 0.402
Pb 0.237 0.286 0.688
C 0.243 0.954 0.885
C 0.745 0.715 0.878
C 0.243 0.457 0.886
C 0.732 0.208 0.879
O 0.335 0.542 0.854
O 0.162 0.868 0.920
O 0.662 0.802 0.847
O 0.828 0.629 0.909
O 0.628 0.428 0.189
O 0.856 0.183 0.129
O 0.356 0.261 0.134
O 0.128 0.505 0.192
O 0.325 0.039 0.850
O 0.152 0.372 0.918
O 0.647 0.293 0.846
O 0.816 0.124 0.911
O 0.627 0.927 0.191
O 0.860 0.683 0.131
O 0.359 0.760 0.134
O 0.126 0.006 0.189
Sn has 0 or 3 O at 2.09–2.13 Å; C–O contacts of 1.16 Å.
By those neighbours, the Sn polyhedra share corners and edges with one another and form isolated groups and sheets; no two Pb share an anion. All the bonds between cations and anions together form isolated groups and sheets.
Volume 23.34 Å³/atom. Energy +21.2 meV/atom above DFT's lowest, where the learned potential had +7.8 above its own lowest of these.
On the final k-mesh, 6×3×2, the largest force is 0.198 eV/Å.
It is a metal, with 0.139 states per eV and atom at the Fermi level, whose weight in the atoms' spheres is 52% Sn p, 22% Pb p, 14% Sn s and 7% Sn d.
The relaxation and the bands in r²SCAN+rVV10 took 9547 s on 16 CPU cores (AMD EPYC), not counting earlier runs of it.

S291, an ordered state, has 22 atoms in the cell that was calculated.
Relaxed:
P1; a 5.630, b 5.667, c 16.501, α 86.9, β 80.9, γ 90.0
Sn 0.657 0.364 0.898
Sn 0.086 0.864 0.900
Sn 0.381 0.065 0.377
Sn 0.345 0.552 0.484
Sn 0.891 0.568 0.380
Sn 0.915 0.079 0.300
Sn 0.295 0.042 0.564
Sn 0.231 0.526 0.742
Sn 0.660 0.021 0.741
Sn 0.830 0.056 0.486
Pb 0.806 0.544 0.574
Pb 0.432 0.576 0.292
C 0.525 0.003 0.100
C 0.033 0.494 0.098
O 0.419 0.159 0.131
O 0.631 0.848 0.069
O 0.954 0.344 0.065
O 0.112 0.645 0.131
O 0.343 0.837 0.792
O 0.816 0.051 0.850
O 0.975 0.550 0.851
O 0.508 0.339 0.788
Sn has 0 or 3 O at 2.10–2.13 Å; C–O contacts of 1.16 Å.
By those neighbours, the Sn polyhedra share corners and edges with one another and form isolated groups and sheets; no two Pb share an anion. All the bonds between cations and anions together form isolated groups and sheets.
Volume 23.60 Å³/atom. Energy +19.7 meV/atom above DFT's lowest, where the learned potential had +8.2 above its own lowest of these.
On the final k-mesh, 6×6×2, the largest force is 0.025 eV/Å.
It is a metal, with 0.098 states per eV and atom at the Fermi level, whose weight in the atoms' spheres is 51% Sn p, 24% Pb p, 14% Sn s and 7% Sn d.
The relaxation and the bands in r²SCAN+rVV10 took 11444 s on 16 CPU cores (AMD EPYC).

S299, an ordered state, has 22 atoms in the cell that was calculated.
Relaxed:
Pc; a 16.041, b 5.671, c 5.574, α 90.0, β 93.7, γ 90.0
Sn 2a 0.092 0.301 0.114
Sn 2a 0.607 0.260 0.242
Sn 2a 0.418 0.735 0.707
Sn 2a 0.243 0.799 0.145
Sn 2a 0.499 0.238 0.721
Pb 2a 0.696 0.241 0.759
C 2a 0.891 0.748 0.899
O 2a 0.858 0.660 0.730
O 2a 0.924 0.836 0.068
O 2a 0.188 0.104 0.973
O 2a 0.146 0.396 0.461
Sn has 0 or 3 O at 2.10–2.15 Å; C–O contacts of 1.16 Å.
By those neighbours, the Sn polyhedra share corners with one another and form isolated groups and sheets; no two Pb share an anion. All the bonds between cations and anions together form isolated groups and sheets.
Volume 23.00 Å³/atom. Energy +21.6 meV/atom above DFT's lowest, where the learned potential had +8.3 above its own lowest of these.
On the final k-mesh, 6×6×2, the largest force is 0.025 eV/Å.
It is a metal, with 0.100 states per eV and atom at the Fermi level, whose weight in the atoms' spheres is 53% Sn p, 21% Pb p, 15% Sn s and 7% Sn d.
The relaxation and the bands in r²SCAN+rVV10 took 15009 s on 16 CPU cores (Intel(R) Xeon(R) Processor).

S48, an ordered state, has 44 atoms in the cell that was calculated.
Its relaxation, from the learned potential's structure, with the volume in Å³/atom, the pressure in GPa, the largest force in eV/Å and the energy in meV/atom above the last step's:
21.042 +0.97 0.340 +6.31
21.465 +0.52 0.362 +5.94
21.482 +0.08 0.183 +2.43
21.377 -0.14 0.191 +1.09
21.149 -0.20 0.507 +1.34
21.163 -0.04 0.182 +0.52
21.177 -0.06 0.103 +0.30
21.222 -0.01 0.061 +0.19
21.223 -0.03 0.073 +0.05
21.235 -0.06 0.028 +0.02
21.235 -0.08 0.099 +4.10
21.235 -0.07 0.029 +0.02
20.813 +0.39 0.091 +0.70
21.221 -0.03 0.049 +0.02
21.221 -0.04 0.014 0.00
The relaxation didn't finish. Its last structure:
P1; a 7.722, b 8.542, c 14.417, α 82.2, β 82.4, γ 89.8
Sn 0.532 0.311 0.639
Sn 0.190 0.826 0.142
Sn 0.678 0.875 0.157
Sn 0.025 0.481 0.855
Sn 0.498 0.384 0.873
Sn 0.843 0.613 0.369
Sn 0.302 0.078 0.564
Sn 0.575 0.838 0.455
Sn 0.798 0.072 0.564
Sn 0.522 0.820 0.668
Sn 0.974 0.419 0.164
Sn 0.440 0.514 0.126
Sn 0.235 0.080 0.874
Sn 0.738 0.012 0.858
Sn 0.076 0.835 0.458
Sn 0.024 0.305 0.646
Sn 0.071 0.328 0.434
Sn 0.592 0.323 0.428
Sn 0.295 0.586 0.584
Sn 0.796 0.590 0.585
Pb 0.859 0.082 0.336
Pb 0.349 0.091 0.338
Pb 0.346 0.608 0.363
Pb 0.031 0.824 0.681
C 0.267 0.684 0.947
C 0.294 0.217 0.057
C 0.807 0.151 0.012
C 0.859 0.645 0.014
O 0.225 0.101 0.026
O 0.371 0.578 0.981
O 0.447 0.273 0.022
O 0.843 0.223 0.926
O 0.213 0.277 0.128
O 0.214 0.800 0.991
O 0.233 0.332 0.871
O 0.459 0.775 0.125
O 0.960 0.518 0.010
O 0.733 0.008 0.015
O 0.794 0.707 0.945
O 0.220 0.672 0.867
O 0.837 0.688 0.099
O 0.835 0.200 0.086
O 0.504 0.124 0.862
O 0.181 0.576 0.165
Sn has 0 or 3 O at 2.04–2.35 Å; Pb has 0 to 2 O at 3.32–3.52 Å (uncounted ones from 3.51); C–O contacts of 1.23–1.34 Å.
By those neighbours, the Sn polyhedra share corners and edges with one another and form isolated groups and chains; no two Pb share an anion. All the bonds between cations and anions together form isolated groups and chains.

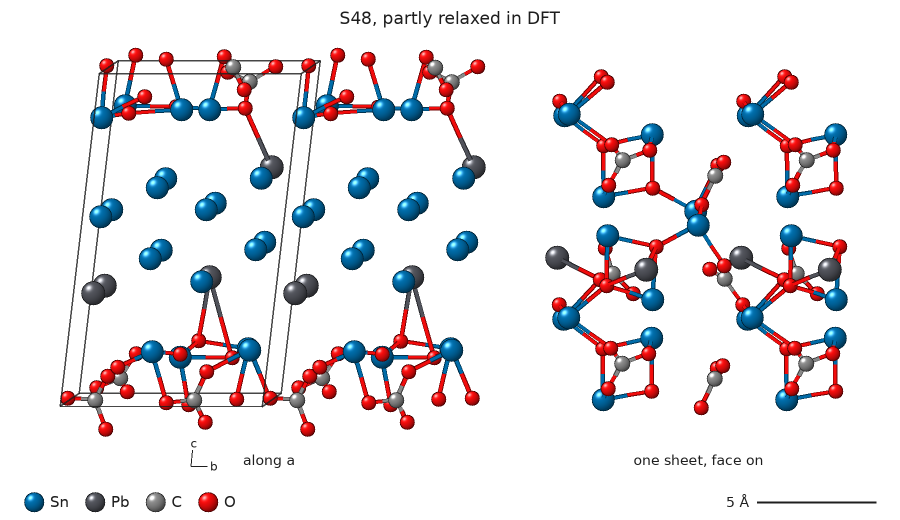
S48, partly relaxed in DFT, seen along a (left) and as one sheet, face on (right), with its conventional cell outlined.

Volume 21.22 Å³/atom. Energy +5.4 meV/atom above DFT's lowest, where the learned potential had +4.4 above its own lowest of these.
On the final k-mesh, 5×4×3, the largest force is 0.099 eV/Å.
It is a metal, with 0.181 states per eV and atom at the Fermi level, whose weight in the atoms' spheres is 60% Sn p, 16% Pb p, 11% Sn s and 7% Sn d.
The relaxation and the bands in r²SCAN+rVV10 took 14501 s on 16 CPU cores (AMD EPYC), not counting earlier runs of it.
The density of states per eV and atom, smeared by 0.1 eV, against the energy in eV from the Fermi level. An orbital's share counts only what lies in the atoms' spheres. Energies with no states are left out. Columns: total, O p, Sn s, Sn p.
-8.0: 0.43 0.15 0.05 0.01
-7.8: 0.36 0.11 0.05 0.01
-7.6: 0.19 0.04 0.04 0.01
-7.4: 0.35 0.11 0.06 0.01
-7.2: 0.40 0.12 0.08 0.01
-7.0: 0.35 0.09 0.07 0.01
-6.8: 0.26 0.05 0.06 0.01
-6.6: 0.20 0.03 0.05 0.01
-6.4: 0.27 0.03 0.08 0.01
-6.2: 0.25 0.03 0.07 0.01
-6.0: 0.24 0.04 0.06 0.01
-5.8: 0.24 0.07 0.05 0.02
-5.6: 0.42 0.17 0.05 0.03
-5.4: 0.35 0.15 0.04 0.03
-5.2: 0.47 0.23 0.04 0.03
-5.0: 0.43 0.22 0.03 0.03
-4.8: 0.37 0.18 0.03 0.02
-4.6: 0.40 0.21 0.02 0.03
-4.4: 0.55 0.31 0.02 0.03
-4.2: 0.73 0.45 0.01 0.04
-4.0: 0.70 0.43 0.02 0.04
-3.8: 0.42 0.24 0.01 0.03
-3.6: 0.44 0.21 0.01 0.05
-3.4: 0.42 0.22 0.01 0.04
-3.2: 0.44 0.21 0.02 0.04
-3.0: 0.64 0.31 0.02 0.07
-2.8: 0.51 0.21 0.02 0.07
-2.6: 0.42 0.11 0.03 0.08
-2.4: 0.35 0.08 0.03 0.07
-2.2: 0.37 0.07 0.03 0.08
-2.0: 0.36 0.06 0.03 0.08
-1.8: 0.48 0.07 0.04 0.12
-1.6: 0.44 0.05 0.04 0.11
-1.4: 0.29 0.03 0.03 0.08
-1.2: 0.22 0.01 0.02 0.06
-1.0: 0.20 0.01 0.01 0.06
-0.8: 0.23 0.01 0.01 0.07
-0.6: 0.24 0.01 0.01 0.08
-0.4: 0.18 0.00 0.01 0.06
-0.2: 0.17 0.00 0.01 0.05
0.0: 0.19 0.00 0.01 0.06
0.2: 0.15 0.00 0.01 0.05
0.4: 0.13 0.00 0.01 0.04
0.6: 0.14 0.00 0.01 0.04
0.8: 0.18 0.00 0.01 0.05
1.0: 0.25 0.01 0.02 0.07
1.2: 0.26 0.01 0.02 0.06
1.4: 0.31 0.01 0.02 0.08
1.6: 0.38 0.01 0.01 0.10
1.8: 0.34 0.01 0.01 0.09
2.0: 0.35 0.01 0.01 0.09
2.2: 0.37 0.01 0.01 0.11
2.4: 0.46 0.02 0.02 0.14
2.6: 0.41 0.02 0.01 0.12
2.8: 0.38 0.02 0.01 0.12
3.0: 0.40 0.02 0.01 0.12
3.2: 0.43 0.03 0.01 0.14
3.4: 0.51 0.03 0.01 0.16
3.6: 0.51 0.04 0.01 0.15
3.8: 0.50 0.04 0.01 0.15
4.0: 0.52 0.05 0.01 0.14
4.2: 0.54 0.06 0.01 0.15
4.4: 0.51 0.05 0.01 0.14
4.6: 0.47 0.05 0.01 0.14
4.8: 0.46 0.04 0.01 0.15
5.0: 0.48 0.04 0.01 0.16
5.2: 0.46 0.04 0.01 0.15
5.4: 0.42 0.03 0.01 0.14
5.6: 0.35 0.03 0.01 0.12

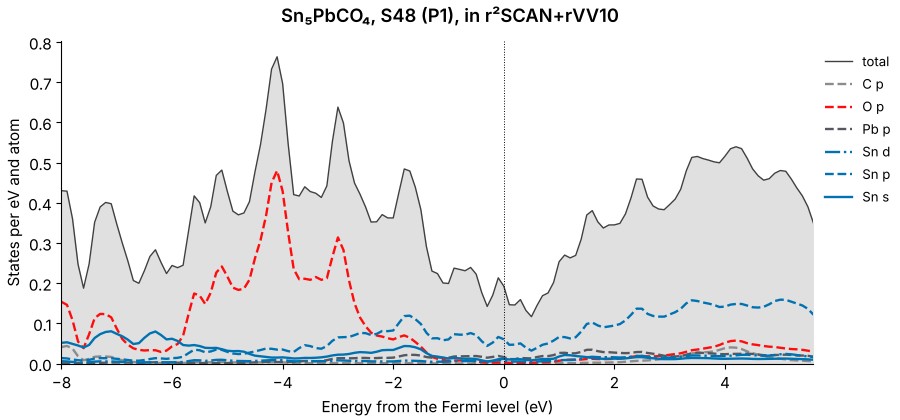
Density of states of S48, smeared by 0.1 eV. It is a metal. No bands along a path were calculated for this cell of 44 atoms.

S52, an ordered state, has 44 atoms in the cell that was calculated.
Its relaxation, from the learned potential's structure, with the volume in Å³/atom, the pressure in GPa, the largest force in eV/Å and the energy in meV/atom above the last step's:
20.846 +1.04 0.352 +3.39
21.265 +0.54 0.337 +3.11
21.225 -0.14 0.398 +1.08
21.111 -0.08 0.252 +0.88
21.101 -0.01 0.254 +0.24
21.203 -0.09 0.267 +0.42
21.192 -0.03 0.158 +0.13
21.181 -0.08 0.097 +0.07
21.136 -0.01 0.104 +0.07
21.153 -0.06 0.215 +0.02
21.173 +0.04 0.133 +0.05
21.153 -0.07 0.216 +0.02
20.732 +0.40 0.239 +0.90
21.173 -0.06 0.053 0.00
21.198 -0.05 0.079 0.00
21.187 -0.04 0.016 0.00
The relaxation didn't finish. Its last structure:
P1; a 7.476, b 9.041, c 14.177, α 77.0, β 87.1, γ 89.0
Sn 0.856 0.851 0.847
Sn 0.383 0.962 0.893
Sn 0.123 0.379 0.151
Sn 0.633 0.327 0.136
Sn 0.615 0.654 0.633
Sn 0.135 0.241 0.433
Sn 0.887 0.950 0.561
Sn 0.676 0.295 0.427
Sn 0.953 0.008 0.342
Sn 0.164 0.724 0.657
Sn 0.452 0.084 0.343
Sn 0.019 0.435 0.860
Sn 0.560 0.580 0.857
Sn 0.685 0.955 0.088
Sn 0.229 0.871 0.147
Sn 0.415 0.976 0.562
Sn 0.643 0.786 0.417
Sn 0.402 0.447 0.550
Sn 0.941 0.501 0.564
Sn 0.197 0.751 0.439
Pb 0.664 0.185 0.654
Pb 0.922 0.565 0.335
Pb 0.137 0.200 0.660
Pb 0.407 0.533 0.306
C 0.723 0.658 0.068
C 0.671 0.227 0.931
C 0.074 0.145 0.045
C 0.165 0.655 0.001
O 0.698 0.084 0.933
O 0.697 0.543 0.032
O 0.572 0.264 0.999
O 0.200 0.174 0.097
O 0.734 0.328 0.859
O 0.793 0.782 0.011
O 0.387 0.412 0.164
O 0.577 0.820 0.852
O 0.135 0.516 0.995
O 0.056 0.005 0.038
O 0.152 0.679 0.087
O 0.683 0.662 0.155
O 0.201 0.756 0.925
O 0.966 0.248 0.007
O 0.435 0.901 0.042
O 0.844 0.618 0.847
Sn has 0 to 4 O at 2.02–2.41 Å; Pb has 0 or 2 O at 2.51–3.76 Å (uncounted ones from 3.50); C–O contacts of 1.26–1.32 Å.
By those neighbours, the Sn polyhedra share corners and edges with one another and form isolated groups; the Pb polyhedra share corners with one another and form isolated groups. All the bonds between cations and anions together form isolated groups and chains.

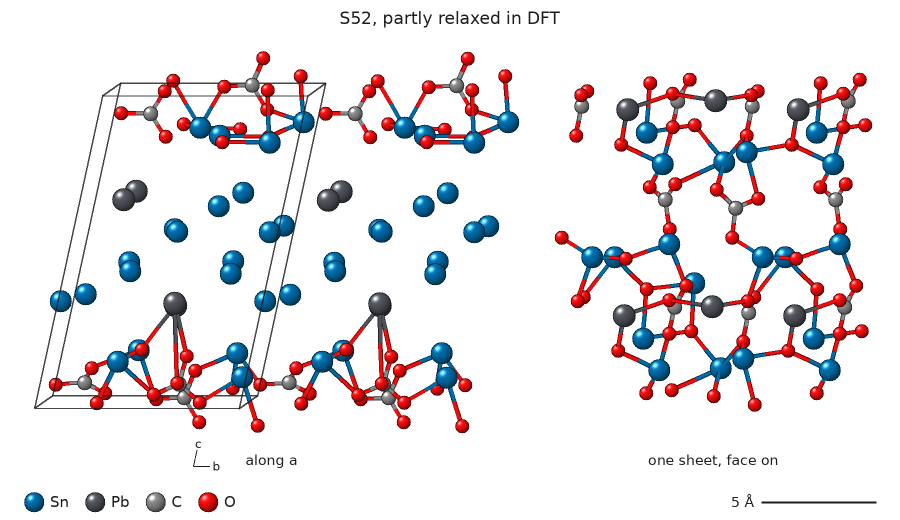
S52, partly relaxed in DFT, seen along a (left) and as one sheet, face on (right), with its conventional cell outlined.

Volume 21.19 Å³/atom. Energy 0.0 meV/atom above DFT's lowest, where the learned potential had +4.5 above its own lowest of these.
On the final k-mesh, 5×4×3, the largest force is 0.128 eV/Å.
It is a metal, with 0.115 states per eV and atom at the Fermi level, whose weight in the atoms' spheres is 58% Sn p, 17% Pb p, 11% Sn s, 6% Sn d and 3% O p.
The relaxation and the bands in r²SCAN+rVV10 took 16398 s on 16 CPU cores (AMD EPYC), not counting earlier runs of it.
The bands nearest the Fermi level, in eV from it:
Γ: -1.75 -1.61 -1.34 -0.74 -0.70 -0.54 -0.46 -0.32 0.15 0.30 0.39 0.55 0.73 0.97 1.01 1.17
X: -1.93 -1.75 -1.57 -1.50 -1.28 -0.95 -0.41 -0.31 -0.24 0.08 0.40 0.50 1.04 1.16 1.31 1.43
Y: -1.62 -1.62 -1.53 -1.49 -1.42 -1.41 -1.11 -0.95 -0.49 -0.36 -0.07 0.18 0.35 0.50 0.68 0.78
Z: -1.82 -1.68 -1.41 -0.74 -0.70 -0.57 -0.47 -0.37 0.18 0.30 0.39 0.55 0.74 0.99 1.07 1.27
R: -1.62 -1.49 -1.25 -1.12 -1.10 -1.01 -0.88 -0.80 -0.69 -0.54 0.46 0.67 0.79 0.90 1.16 1.20
T: -1.63 -1.61 -1.53 -1.49 -1.44 -1.35 -1.17 -0.98 -0.49 -0.39 -0.07 0.18 0.36 0.51 0.66 0.78
U: -1.91 -1.67 -1.56 -1.44 -1.34 -0.96 -0.42 -0.32 -0.23 0.08 0.39 0.48 1.04 1.17 1.35 1.43
V: -1.67 -1.60 -1.26 -1.12 -1.09 -1.05 -0.89 -0.77 -0.67 -0.56 0.46 0.66 0.78 0.88 1.09 1.30
0.2 of the way from Γ to X: -1.74 -1.60 -1.37 -1.00 -0.77 -0.64 -0.55 -0.33 -0.13 0.35 0.44 0.76 0.94 0.97 1.14 1.29
0.4 of the way from Γ to X: -1.73 -1.55 -1.47 -1.27 -1.18 -0.81 -0.68 -0.58 -0.29 0.39 0.81 0.89 0.94 1.17 1.27 1.33
0.6 of the way from Γ to X: -1.78 -1.60 -1.53 -1.38 -1.31 -1.14 -0.62 -0.54 -0.28 0.33 0.60 0.84 1.03 1.15 1.37 1.49
0.8 of the way from Γ to X: -1.89 -1.80 -1.55 -1.48 -1.33 -0.98 -0.53 -0.38 -0.18 0.16 0.35 0.69 1.00 1.24 1.26 1.46
0.2 of the way from Y to Γ: -1.71 -1.61 -1.49 -1.33 -1.21 -1.03 -0.85 -0.74 -0.61 -0.39 -0.27 -0.12 0.38 0.65 1.02 1.12
0.4 of the way from Y to Γ: -1.72 -1.61 -1.21 -1.10 -1.07 -0.83 -0.79 -0.73 -0.60 -0.24 -0.15 0.17 0.41 0.95 1.19 1.22
0.6 of the way from Y to Γ: -1.75 -1.60 -1.22 -1.00 -0.80 -0.76 -0.65 -0.56 -0.39 -0.14 -0.03 0.79 0.83 1.05 1.24 1.32
0.8 of the way from Y to Γ: -1.75 -1.57 -1.34 -0.84 -0.71 -0.59 -0.49 -0.35 -0.08 0.05 0.23 0.64 0.97 1.01 1.16 1.27
0.2 of the way from Γ to Z: -1.75 -1.61 -1.35 -0.74 -0.70 -0.54 -0.46 -0.32 0.16 0.30 0.39 0.55 0.73 0.97 1.02 1.17
0.4 of the way from Γ to Z: -1.76 -1.62 -1.37 -0.74 -0.70 -0.55 -0.47 -0.34 0.17 0.30 0.39 0.55 0.74 0.97 1.05 1.18
0.6 of the way from Γ to Z: -1.78 -1.64 -1.39 -0.74 -0.70 -0.56 -0.47 -0.35 0.17 0.30 0.39 0.55 0.74 0.97 1.07 1.21
0.8 of the way from Γ to Z: -1.80 -1.67 -1.40 -0.74 -0.70 -0.57 -0.47 -0.36 0.18 0.30 0.39 0.55 0.74 0.98 1.08 1.25
0.2 of the way from R to Γ: -1.68 -1.54 -1.39 -1.24 -1.15 -1.05 -0.90 -0.81 -0.60 -0.37 0.07 0.62 0.98 1.06 1.14 1.21
0.4 of the way from R to Γ: -1.83 -1.68 -1.45 -1.36 -1.23 -1.04 -0.96 -0.65 -0.55 0.01 0.40 0.57 0.73 0.91 1.05 1.25
0.6 of the way from R to Γ: -1.83 -1.69 -1.51 -1.36 -1.16 -1.02 -0.54 -0.41 -0.13 0.05 0.29 0.62 0.68 0.91 1.10 1.24
0.8 of the way from R to Γ: -1.77 -1.57 -1.36 -1.05 -0.92 -0.81 -0.57 -0.32 0.07 0.24 0.45 0.55 0.88 0.99 1.16 1.37
0.2 of the way from Γ to T: -1.76 -1.57 -1.33 -0.85 -0.71 -0.60 -0.49 -0.36 -0.08 0.05 0.23 0.64 0.97 1.02 1.18 1.27
0.4 of the way from Γ to T: -1.74 -1.60 -1.21 -1.00 -0.80 -0.75 -0.64 -0.56 -0.40 -0.14 -0.04 0.78 0.84 1.08 1.25 1.34
0.6 of the way from Γ to T: -1.71 -1.61 -1.21 -1.13 -1.06 -0.83 -0.78 -0.72 -0.60 -0.23 -0.16 0.17 0.41 0.95 1.20 1.24
0.8 of the way from Γ to T: -1.71 -1.64 -1.48 -1.36 -1.19 -1.06 -0.86 -0.74 -0.61 -0.39 -0.30 -0.12 0.38 0.64 1.00 1.10
0.2 of the way from U to Γ: -1.86 -1.75 -1.54 -1.45 -1.35 -0.99 -0.53 -0.40 -0.19 0.17 0.34 0.66 1.01 1.25 1.30 1.41
0.4 of the way from U to Γ: -1.77 -1.61 -1.55 -1.36 -1.28 -1.16 -0.62 -0.55 -0.29 0.34 0.60 0.81 1.06 1.16 1.36 1.47
0.6 of the way from U to Γ: -1.73 -1.57 -1.45 -1.25 -1.19 -0.81 -0.67 -0.58 -0.30 0.40 0.81 0.88 0.95 1.18 1.27 1.34
0.8 of the way from U to Γ: -1.75 -1.60 -1.37 -0.99 -0.77 -0.65 -0.56 -0.33 -0.13 0.35 0.44 0.77 0.92 0.97 1.16 1.29
0.2 of the way from Γ to V: -1.76 -1.57 -1.37 -1.06 -0.91 -0.82 -0.57 -0.32 0.07 0.24 0.45 0.55 0.88 0.98 1.15 1.37
0.4 of the way from Γ to V: -1.83 -1.70 -1.55 -1.36 -1.15 -1.03 -0.54 -0.40 -0.12 0.05 0.29 0.62 0.67 0.89 1.06 1.28
0.6 of the way from Γ to V: -1.84 -1.72 -1.46 -1.37 -1.24 -1.04 -0.97 -0.66 -0.56 0.02 0.40 0.57 0.74 0.89 1.02 1.21
0.8 of the way from Γ to V: -1.71 -1.55 -1.39 -1.26 -1.21 -1.05 -0.90 -0.81 -0.60 -0.36 0.06 0.62 0.98 1.05 1.14 1.22
The density of states per eV and atom, smeared by 0.1 eV, against the energy in eV from the Fermi level. An orbital's share counts only what lies in the atoms' spheres. Energies with no states are left out. Columns: total, O p, Sn s, Sn p, Sn d.
-8.0: 0.29 0.08 0.05 0.01 0.00
-7.8: 0.25 0.06 0.05 0.01 0.00
-7.6: 0.35 0.10 0.07 0.01 0.00
-7.4: 0.39 0.12 0.07 0.01 0.01
-7.2: 0.19 0.04 0.04 0.01 0.00
-7.0: 0.28 0.05 0.07 0.01 0.00
-6.8: 0.32 0.06 0.08 0.01 0.00
-6.6: 0.24 0.04 0.06 0.01 0.00
-6.4: 0.24 0.04 0.06 0.01 0.00
-6.2: 0.24 0.06 0.05 0.01 0.00
-6.0: 0.27 0.08 0.05 0.02 0.00
-5.8: 0.30 0.10 0.05 0.02 0.01
-5.6: 0.38 0.15 0.05 0.03 0.01
-5.4: 0.49 0.22 0.05 0.04 0.01
-5.2: 0.52 0.25 0.05 0.03 0.01
-5.0: 0.40 0.20 0.04 0.02 0.01
-4.8: 0.47 0.25 0.03 0.02 0.01
-4.6: 0.50 0.30 0.02 0.02 0.01
-4.4: 0.57 0.36 0.01 0.02 0.01
-4.2: 0.60 0.36 0.01 0.03 0.01
-4.0: 0.54 0.29 0.02 0.04 0.01
-3.8: 0.48 0.26 0.02 0.03 0.01
-3.6: 0.50 0.26 0.02 0.04 0.01
-3.4: 0.50 0.23 0.02 0.05 0.01
-3.2: 0.54 0.28 0.02 0.05 0.01
-3.0: 0.41 0.17 0.02 0.05 0.01
-2.8: 0.37 0.12 0.02 0.06 0.01
-2.6: 0.40 0.10 0.03 0.07 0.01
-2.4: 0.39 0.07 0.03 0.09 0.01
-2.2: 0.37 0.06 0.03 0.08 0.01
-2.0: 0.36 0.05 0.03 0.09 0.01
-1.8: 0.35 0.04 0.03 0.09 0.01
-1.6: 0.37 0.03 0.03 0.10 0.01
-1.4: 0.32 0.02 0.02 0.09 0.01
-1.2: 0.25 0.01 0.02 0.07 0.00
-1.0: 0.23 0.01 0.02 0.07 0.01
-0.8: 0.21 0.01 0.01 0.07 0.01
-0.6: 0.31 0.01 0.02 0.10 0.01
-0.4: 0.22 0.01 0.01 0.07 0.01
-0.2: 0.16 0.00 0.01 0.05 0.01
0.0: 0.10 0.00 0.01 0.03 0.00
0.2: 0.12 0.00 0.01 0.04 0.00
0.4: 0.14 0.00 0.01 0.04 0.00
0.6: 0.18 0.00 0.01 0.05 0.01
0.8: 0.20 0.00 0.01 0.05 0.01
1.0: 0.23 0.01 0.01 0.06 0.01
1.2: 0.29 0.01 0.02 0.08 0.01
1.4: 0.36 0.01 0.02 0.10 0.01
1.6: 0.30 0.01 0.01 0.08 0.01
1.8: 0.38 0.01 0.02 0.11 0.02
2.0: 0.39 0.02 0.02 0.11 0.02
2.2: 0.41 0.02 0.02 0.12 0.02
2.4: 0.40 0.02 0.01 0.12 0.02
2.6: 0.39 0.02 0.01 0.12 0.02
2.8: 0.43 0.02 0.01 0.13 0.02
3.0: 0.45 0.03 0.01 0.13 0.02
3.2: 0.52 0.03 0.01 0.15 0.02
3.4: 0.54 0.04 0.01 0.16 0.02
3.6: 0.55 0.05 0.01 0.15 0.02
3.8: 0.56 0.06 0.01 0.15 0.02
4.0: 0.53 0.05 0.01 0.15 0.02
4.2: 0.47 0.04 0.01 0.14 0.02
4.4: 0.49 0.04 0.01 0.15 0.02
4.6: 0.49 0.04 0.01 0.16 0.02
4.8: 0.47 0.04 0.01 0.16 0.02
5.0: 0.48 0.04 0.01 0.17 0.02
5.2: 0.50 0.04 0.01 0.18 0.02
5.4: 0.50 0.04 0.01 0.18 0.02
5.6: 0.42 0.03 0.01 0.15 0.02
5.8: 0.41 0.03 0.01 0.15 0.02
6.0: 0.42 0.03 0.01 0.15 0.02
6.2: 0.36 0.03 0.01 0.12 0.02
6.4: 0.36 0.03 0.01 0.13 0.02
6.6: 0.35 0.03 0.01 0.12 0.02
6.8: 0.35 0.03 0.01 0.11 0.02
7.0: 0.28 0.02 0.01 0.08 0.02
7.2: 0.23 0.01 0.00 0.05 0.02
7.4: 0.28 0.02 0.01 0.05 0.03
7.6: 0.33 0.02 0.01 0.05 0.03
7.8: 0.35 0.02 0.01 0.05 0.04
8.0: 0.37 0.02 0.01 0.05 0.04
8.2: 0.44 0.02 0.01 0.06 0.05
8.4: 0.40 0.02 0.01 0.05 0.05
8.6: 0.44 0.02 0.01 0.06 0.05
8.8: 0.53 0.02 0.01 0.07 0.06
9.0: 0.48 0.02 0.01 0.05 0.06
9.2: 0.50 0.02 0.01 0.05 0.06
9.4: 0.50 0.02 0.01 0.05 0.06
9.6: 0.52 0.02 0.01 0.06 0.06
9.8: 0.52 0.02 0.01 0.06 0.06
10.0: 0.48 0.02 0.01 0.05 0.06

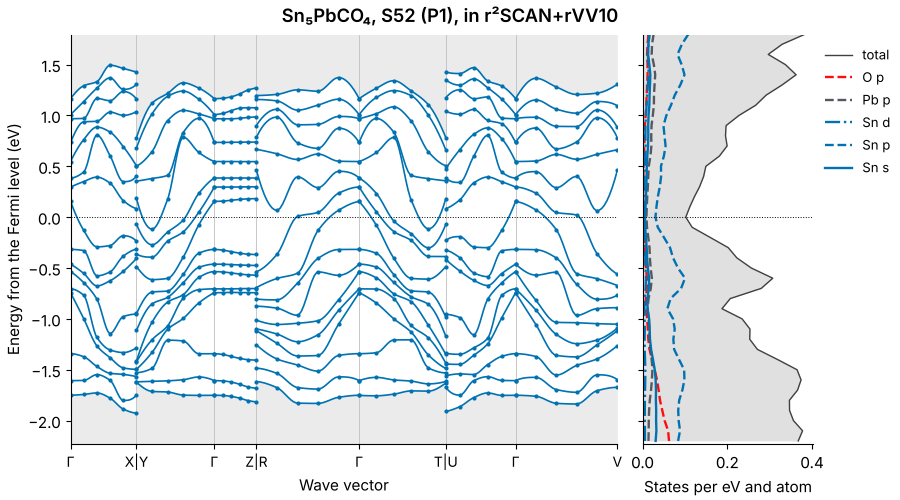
Bands and density of states of S52, in its cell of 44 atoms. It is a metal. Dots are calculated levels and lines join them in order of energy; only 16 bands round the Fermi level were kept, and any others lie in the grey areas.

S53, an ordered state of polymorph S48, has 44 atoms in the cell that was calculated.
Its relaxation, from the learned potential's structure, with the volume in Å³/atom, the pressure in GPa, the largest force in eV/Å and the energy in meV/atom above the last step's:
21.060 +0.96 0.339 +5.89
21.464 +0.62 0.374 +5.81
21.520 +0.17 0.212 +2.66
21.254 +0.08 0.083 +1.19
21.189 -0.08 0.113 +0.95
21.193 -0.10 0.073 +0.56
21.209 0.00 0.074 +0.27
21.209 0.00 0.074 +0.27
20.788 +0.45 0.113 +1.06
21.200 -0.04 0.295 +0.29
21.226 +0.02 0.101 +0.03
21.277 -0.14 0.070 +0.05
21.253 -0.04 0.038 0.00
Relaxed:
P1; a 7.725, b 8.534, c 14.446, α 82.2, β 82.4, γ 89.8
Sn 0.181 0.828 0.144
Sn 0.670 0.875 0.158
Sn 0.021 0.483 0.855
Sn 0.490 0.390 0.882
Sn 0.852 0.611 0.367
Sn 0.311 0.077 0.559
Sn 0.584 0.837 0.451
Sn 0.813 0.069 0.558
Sn 0.535 0.822 0.665
Sn 0.361 0.601 0.372
Sn 0.963 0.420 0.164
Sn 0.428 0.516 0.134
Sn 0.231 0.082 0.876
Sn 0.734 0.014 0.859
Sn 0.091 0.830 0.451
Sn 0.034 0.304 0.643
Sn 0.087 0.331 0.430
Sn 0.598 0.323 0.431
Sn 0.303 0.587 0.585
Sn 0.809 0.592 0.580
Pb 0.868 0.083 0.334
Pb 0.544 0.302 0.651
Pb 0.363 0.096 0.336
Pb 0.038 0.826 0.678
C 0.261 0.683 0.950
C 0.286 0.216 0.060
C 0.801 0.151 0.013
C 0.851 0.645 0.013
O 0.218 0.101 0.028
O 0.363 0.578 0.985
O 0.440 0.271 0.027
O 0.839 0.223 0.927
O 0.204 0.276 0.130
O 0.205 0.800 0.993
O 0.229 0.334 0.873
O 0.449 0.777 0.125
O 0.952 0.518 0.009
O 0.727 0.008 0.015
O 0.790 0.709 0.943
O 0.218 0.671 0.868
O 0.824 0.686 0.098
O 0.827 0.199 0.086
O 0.499 0.128 0.862
O 0.168 0.578 0.166
Sn has 0 to 4 O at 2.04–2.45 Å; Pb has 0 to 2 O at 3.18–3.80 Å (uncounted ones from 3.52); C–O contacts of 1.23–1.34 Å.
By those neighbours, the Sn polyhedra share corners and edges with one another and form isolated groups and chains; no two Pb share an anion. All the bonds between cations and anions together form isolated groups and chains.

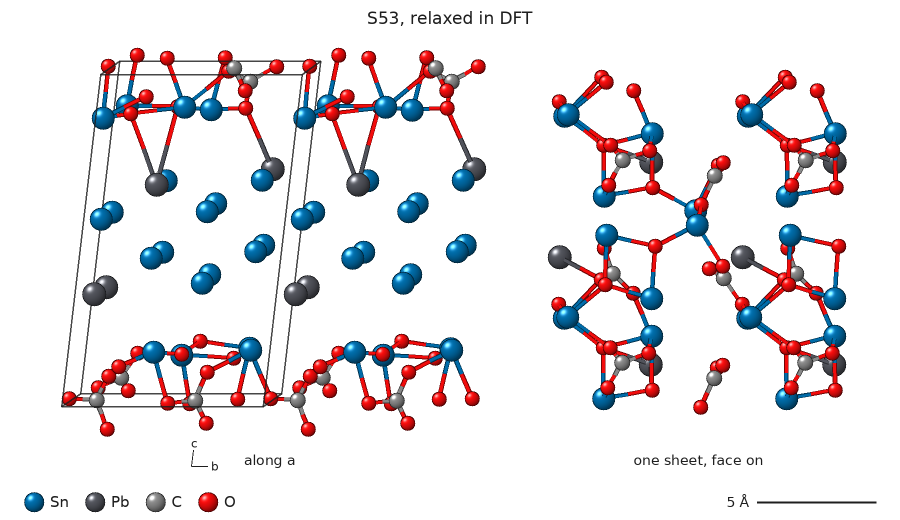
S53, relaxed in DFT, seen along a (left) and as one sheet, face on (right), with its conventional cell outlined.

Volume 21.25 Å³/atom. Energy +5.3 meV/atom above DFT's lowest, where the learned potential had +4.5 above its own lowest of these.
On the final k-mesh, 5×4×3, the largest force is 0.063 eV/Å.
It is a metal, with 0.177 states per eV and atom at the Fermi level, whose weight in the atoms' spheres is 59% Sn p, 17% Pb p, 11% Sn s and 7% Sn d.
The relaxation and the bands in r²SCAN+rVV10 took 14823 s on 16 CPU cores (AMD EPYC), not counting earlier runs of it.
The density of states per eV and atom, smeared by 0.1 eV, against the energy in eV from the Fermi level. An orbital's share counts only what lies in the atoms' spheres. Energies with no states are left out. Columns: total, O p, Sn s, Sn p.
-8.0: 0.46 0.15 0.06 0.01
-7.8: 0.34 0.10 0.04 0.01
-7.6: 0.18 0.04 0.04 0.01
-7.4: 0.37 0.12 0.07 0.01
-7.2: 0.39 0.12 0.08 0.01
-7.0: 0.31 0.08 0.07 0.01
-6.8: 0.26 0.04 0.06 0.01
-6.6: 0.24 0.04 0.06 0.01
-6.4: 0.27 0.03 0.07 0.01
-6.2: 0.23 0.03 0.07 0.01
-6.0: 0.22 0.05 0.05 0.01
-5.8: 0.25 0.08 0.04 0.02
-5.6: 0.40 0.16 0.04 0.03
-5.4: 0.38 0.15 0.05 0.03
-5.2: 0.45 0.22 0.04 0.03
-5.0: 0.44 0.22 0.04 0.03
-4.8: 0.39 0.19 0.03 0.03
-4.6: 0.42 0.22 0.02 0.03
-4.4: 0.54 0.30 0.02 0.03
-4.2: 0.73 0.45 0.02 0.04
-4.0: 0.68 0.42 0.01 0.03
-3.8: 0.41 0.23 0.01 0.03
-3.6: 0.45 0.22 0.01 0.05
-3.4: 0.42 0.22 0.01 0.04
-3.2: 0.44 0.21 0.02 0.04
-3.0: 0.64 0.31 0.02 0.07
-2.8: 0.49 0.20 0.02 0.07
-2.6: 0.42 0.11 0.03 0.08
-2.4: 0.37 0.08 0.03 0.07
-2.2: 0.38 0.07 0.03 0.08
-2.0: 0.36 0.06 0.03 0.08
-1.8: 0.48 0.07 0.04 0.12
-1.6: 0.43 0.05 0.04 0.11
-1.4: 0.29 0.03 0.03 0.08
-1.2: 0.22 0.01 0.02 0.06
-1.0: 0.20 0.01 0.01 0.06
-0.8: 0.25 0.01 0.01 0.08
-0.6: 0.22 0.01 0.01 0.07
-0.4: 0.18 0.00 0.01 0.06
-0.2: 0.17 0.00 0.01 0.05
0.0: 0.19 0.00 0.01 0.06
0.2: 0.15 0.00 0.01 0.05
0.4: 0.13 0.00 0.01 0.04
0.6: 0.15 0.00 0.01 0.04
0.8: 0.18 0.00 0.01 0.05
1.0: 0.26 0.01 0.02 0.07
1.2: 0.27 0.01 0.02 0.06
1.4: 0.31 0.01 0.02 0.08
1.6: 0.38 0.01 0.01 0.10
1.8: 0.34 0.01 0.01 0.09
2.0: 0.35 0.01 0.01 0.10
2.2: 0.37 0.01 0.01 0.11
2.4: 0.46 0.02 0.02 0.14
2.6: 0.43 0.02 0.01 0.13
2.8: 0.39 0.02 0.01 0.12
3.0: 0.40 0.02 0.01 0.12
3.2: 0.44 0.03 0.01 0.14
3.4: 0.52 0.03 0.01 0.16
3.6: 0.51 0.04 0.01 0.15
3.8: 0.50 0.04 0.01 0.14
4.0: 0.52 0.05 0.01 0.14
4.2: 0.54 0.06 0.01 0.15
4.4: 0.52 0.05 0.01 0.15
4.6: 0.47 0.05 0.01 0.14
4.8: 0.46 0.04 0.01 0.15
5.0: 0.49 0.04 0.01 0.16
5.2: 0.45 0.03 0.01 0.15
5.4: 0.42 0.03 0.01 0.15

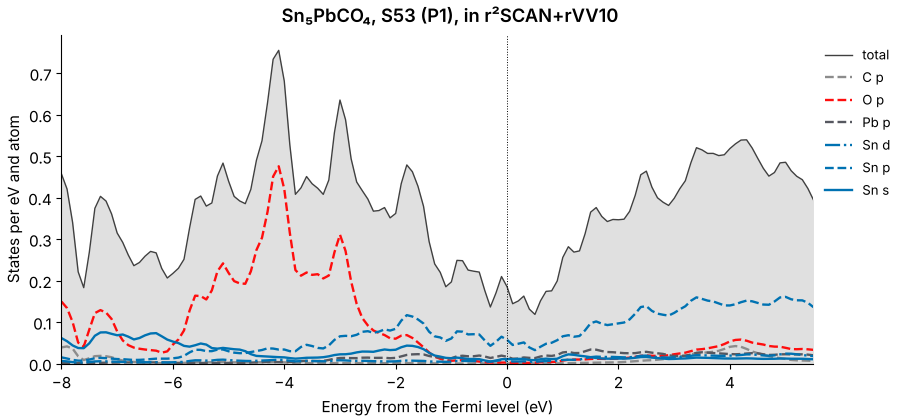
Density of states of S53, smeared by 0.1 eV. It is a metal. No bands along a path were calculated for this cell of 44 atoms.

S532, an ordered state, has 22 atoms in the cell that was calculated.
The relaxation didn't finish. Its last structure:
P1; a 4.682, b 5.172, c 20.102, α 89.3, β 88.7, γ 89.8
Sn 0.973 0.985 0.091
Sn 0.473 0.463 0.091
Sn 0.443 0.491 0.619
Sn 0.856 0.991 0.616
Sn 0.355 0.994 0.498
Sn 0.933 0.483 0.721
Sn 0.466 0.505 0.391
Sn 0.960 0.478 0.224
Sn 0.459 0.958 0.223
Sn 0.957 0.495 0.494
Pb 0.868 0.003 0.382
Pb 0.345 0.982 0.730
C 0.209 0.483 0.914
C 0.707 0.984 0.915
O 0.407 0.516 0.880
O 0.010 0.450 0.949
O 0.509 0.015 0.950
O 0.905 0.954 0.880
O 0.042 0.865 0.191
O 0.549 0.076 0.124
O 0.049 0.368 0.124
O 0.543 0.574 0.190
Sn has 0 or 3 O at 2.12–2.13 Å; C–O contacts of 1.16 Å.
By those neighbours, the Sn polyhedra share corners with one another and form isolated groups and sheets; no two Pb share an anion. All the bonds between cations and anions together form isolated groups and sheets.
Volume 22.12 Å³/atom. Energy +30.9 meV/atom above DFT's lowest, where the learned potential had +11.8 above its own lowest of these.
On the final k-mesh, 7×7×2, the largest force is 0.167 eV/Å.
It is a metal, with 0.170 states per eV and atom at the Fermi level, whose weight in the atoms' spheres is 55% Sn p, 20% Pb p, 12% Sn s and 6% Sn d.
The relaxation and the bands in r²SCAN+rVV10 took 5362 s on 16 CPU cores (AMD EPYC), not counting earlier runs of it.

S585, an ordered state, has 22 atoms in the cell that was calculated.
Relaxed:
Pc; a 15.870, b 5.560, c 5.554, α 90.0, β 93.7, γ 90.0
Sn 2a 0.099 0.747 0.078
Sn 2a 0.602 0.255 0.672
Sn 2a 0.493 0.754 0.649
Sn 2a 0.411 0.253 0.634
Sn 2a 0.240 0.248 0.105
Pb 2a 0.693 0.245 0.191
C 2a 0.897 0.254 0.857
O 2a 0.858 0.312 0.682
O 2a 0.935 0.196 0.034
O 2a 0.170 0.500 0.843
O 2a 0.168 0.000 0.342
Sn has 0 or 4 O at 2.25–2.27 Å; C–O contacts of 1.16 Å.
By those neighbours, the Sn polyhedra share corners and edges with one another and form isolated groups and sheets; no two Pb share an anion. All the bonds between cations and anions together form isolated groups and sheets.
Volume 22.23 Å³/atom. Energy +25.3 meV/atom above DFT's lowest, where the learned potential had +14.8 above its own lowest of these.
On the final k-mesh, 6×6×2, the largest force is 0.014 eV/Å.
It is a metal, with 0.131 states per eV and atom at the Fermi level, whose weight in the atoms' spheres is 51% Sn p, 22% Pb p, 15% Sn s and 7% Sn d.
The relaxation and the bands in r²SCAN+rVV10 took 10946 s on 16 CPU cores (AMD EPYC).

S75, an ordered state of polymorph S105, has 44 atoms in the cell that was calculated.
Its relaxation, from the learned potential's structure, with the volume in Å³/atom, the pressure in GPa, the largest force in eV/Å and the energy in meV/atom above the last step's:
21.205 +0.84 0.335 +4.60
21.599 +0.48 0.339 +4.62
21.446 +0.14 0.141 +1.22
21.294 0.00 0.206 +0.59
21.258 -0.07 0.165 +0.80
21.346 -0.08 0.121 +0.30
21.336 +0.02 0.061 +0.20
21.354 +0.02 0.044 +0.07
21.400 -0.03 0.041 +0.04
21.417 -0.09 0.021 +0.02
21.417 +0.04 0.092 +5.18
21.417 -0.11 0.022 +0.02
21.031 +0.27 0.029 +0.44
21.369 -0.04 0.017 0.00
The relaxation didn't finish. Its last structure:
P1; a 7.993, b 8.144, c 14.849, α 81.8, β 79.4, γ 89.8
Sn 0.373 0.153 0.862
Sn 0.855 0.122 0.835
Sn 0.918 0.595 0.142
Sn 0.415 0.541 0.149
Sn 0.169 0.395 0.641
Sn 0.737 0.954 0.445
Sn 0.949 0.173 0.556
Sn 0.246 0.961 0.443
Sn 0.679 0.404 0.639
Sn 0.531 0.217 0.346
Sn 0.145 0.564 0.858
Sn 0.589 0.490 0.871
Sn 0.192 0.907 0.137
Sn 0.740 0.018 0.116
Sn 0.455 0.174 0.561
Sn 0.518 0.731 0.358
Sn 0.443 0.672 0.569
Sn 0.952 0.678 0.572
Sn 0.743 0.451 0.428
Sn 0.249 0.447 0.430
Pb 0.165 0.911 0.664
Pb 0.023 0.734 0.356
Pb 0.664 0.896 0.666
Pb 0.027 0.219 0.335
C 0.350 0.291 0.057
C 0.338 0.771 0.975
C 0.808 0.825 0.948
C 0.986 0.325 0.005
O 0.202 0.854 0.993
O 0.463 0.410 0.018
O 0.450 0.764 0.026
O 0.814 0.691 0.002
O 0.359 0.694 0.903
O 0.309 0.179 0.013
O 0.926 0.861 0.148
O 0.619 0.215 0.877
O 0.066 0.461 0.011
O 0.830 0.973 0.975
O 0.917 0.231 0.078
O 0.286 0.295 0.141
O 0.983 0.297 0.922
O 0.788 0.837 0.865
O 0.172 0.636 0.157
O 0.353 0.410 0.842
Sn has 0 to 4 O at 2.05–2.50 Å (uncounted ones from 2.50); Pb has 0 to 2 O at 3.19–3.34 Å; C–O contacts of 1.25–1.34 Å.
By those neighbours, the Sn polyhedra share corners and edges with one another and form isolated groups and chains; no two Pb share an anion. All the bonds between cations and anions together form isolated groups and chains.

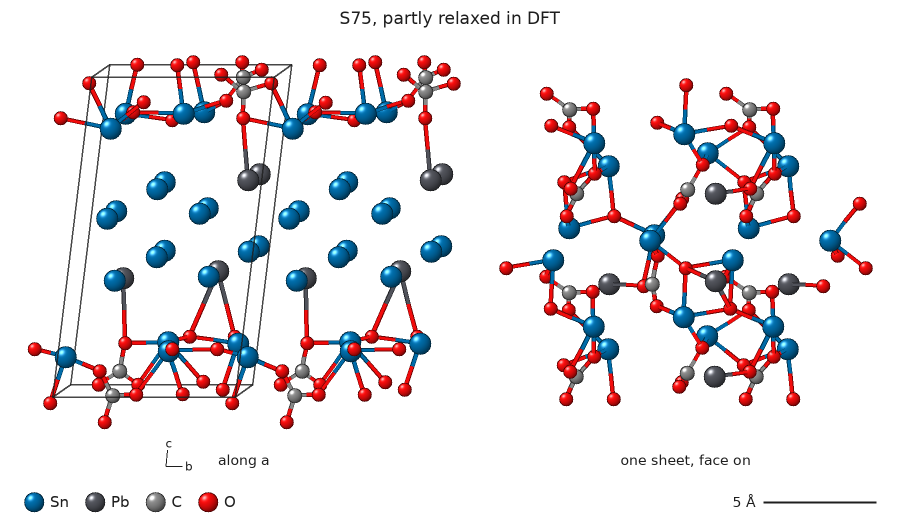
S75, partly relaxed in DFT, seen along a (left) and as one sheet, face on (right), with its conventional cell outlined.

Volume 21.37 Å³/atom. Energy +4.1 meV/atom above DFT's lowest, where the learned potential had +5.2 above its own lowest of these.
On the final k-mesh, 4×4×3, the largest force is 0.090 eV/Å.
It is a metal, with 0.181 states per eV and atom at the Fermi level, whose weight in the atoms' spheres is 57% Sn p, 22% Pb p, 8% Sn d and 7% Sn s.
The relaxation and the bands in r²SCAN+rVV10 took 17148 s on 16 CPU cores (Intel(R) Xeon(R) Processor), not counting earlier runs of it.
The density of states per eV and atom, smeared by 0.1 eV, against the energy in eV from the Fermi level. An orbital's share counts only what lies in the atoms' spheres. Energies with no states are left out. Columns: total, O p, Sn s, Sn p.
-8.0: 0.44 0.15 0.05 0.01
-7.8: 0.29 0.09 0.04 0.01
-7.6: 0.30 0.09 0.05 0.01
-7.4: 0.24 0.05 0.06 0.01
-7.2: 0.37 0.09 0.08 0.01
-7.0: 0.35 0.08 0.08 0.01
-6.8: 0.21 0.04 0.05 0.01
-6.6: 0.25 0.04 0.06 0.01
-6.4: 0.18 0.04 0.04 0.01
-6.2: 0.32 0.04 0.09 0.02
-6.0: 0.25 0.04 0.07 0.01
-5.8: 0.28 0.07 0.06 0.02
-5.6: 0.40 0.17 0.04 0.03
-5.4: 0.50 0.25 0.04 0.04
-5.2: 0.36 0.19 0.02 0.03
-5.0: 0.27 0.14 0.02 0.02
-4.8: 0.42 0.22 0.02 0.03
-4.6: 0.50 0.27 0.02 0.03
-4.4: 0.75 0.44 0.03 0.04
-4.2: 0.64 0.38 0.02 0.03
-4.0: 0.47 0.25 0.01 0.04
-3.8: 0.51 0.30 0.01 0.03
-3.6: 0.60 0.37 0.01 0.04
-3.4: 0.44 0.21 0.02 0.05
-3.2: 0.52 0.24 0.02 0.06
-3.0: 0.47 0.21 0.02 0.05
-2.8: 0.43 0.14 0.03 0.07
-2.6: 0.38 0.09 0.03 0.07
-2.4: 0.45 0.07 0.03 0.11
-2.2: 0.43 0.06 0.03 0.11
-2.0: 0.35 0.06 0.03 0.08
-1.8: 0.36 0.06 0.04 0.08
-1.6: 0.32 0.04 0.03 0.08
-1.4: 0.29 0.02 0.02 0.08
-1.2: 0.29 0.01 0.02 0.09
-1.0: 0.27 0.01 0.02 0.08
-0.8: 0.26 0.01 0.02 0.08
-0.6: 0.17 0.01 0.01 0.06
-0.4: 0.09 0.00 0.01 0.03
-0.2: 0.16 0.00 0.00 0.05
0.0: 0.21 0.00 0.01 0.06
0.2: 0.09 0.00 0.01 0.03
0.4: 0.15 0.00 0.01 0.04
0.6: 0.17 0.00 0.01 0.05
0.8: 0.25 0.00 0.02 0.07
1.0: 0.29 0.01 0.02 0.08
1.2: 0.28 0.01 0.02 0.07
1.4: 0.20 0.01 0.01 0.05
1.6: 0.30 0.01 0.01 0.08
1.8: 0.42 0.01 0.01 0.12
2.0: 0.36 0.01 0.01 0.10
2.2: 0.36 0.02 0.01 0.10
2.4: 0.38 0.02 0.01 0.11
2.6: 0.44 0.02 0.01 0.13
2.8: 0.49 0.02 0.02 0.15
3.0: 0.49 0.02 0.01 0.16
3.2: 0.46 0.03 0.01 0.14
3.4: 0.49 0.04 0.01 0.14
3.6: 0.45 0.04 0.01 0.12
3.8: 0.50 0.05 0.01 0.13
4.0: 0.53 0.05 0.01 0.15
4.2: 0.56 0.06 0.01 0.16
4.4: 0.57 0.06 0.01 0.17
4.6: 0.60 0.05 0.01 0.19
4.8: 0.53 0.04 0.01 0.17
5.0: 0.48 0.04 0.01 0.16
5.2: 0.49 0.04 0.01 0.16
5.4: 0.39 0.03 0.01 0.14

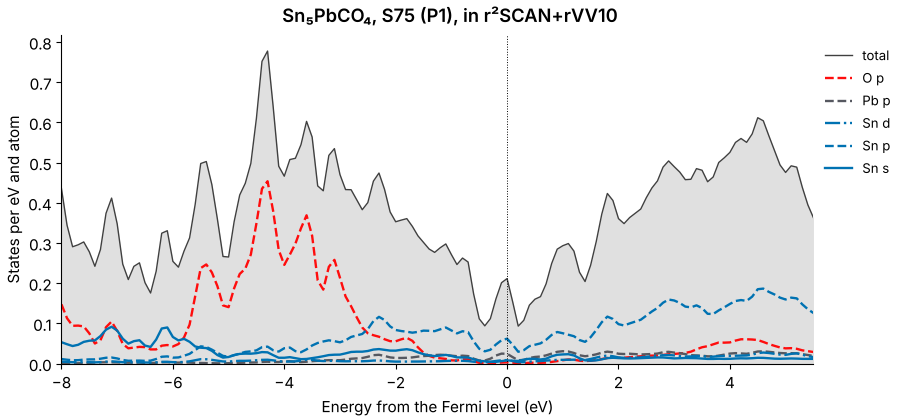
Density of states of S75, smeared by 0.1 eV. It is a metal. No bands along a path were calculated for this cell of 44 atoms.
